# The electronic structure of Na3LiGa2Cu3Ag3I12, state by state

The nominal charges in Na3LiGa2Cu3Ag3I12 are Na +1, Li +1, Ga +1, Cu +1, Ag +1 and I -1. A search with a learned interatomic potential found its low states, of which a few were chosen to stand for the rest. The states were relaxed in DFT (VASP 6.6.1, r²SCAN+rVV10, PAW, a cutoff of 600 eV, no spin-orbit coupling and no U), keeping their symmetry. They were picked by the potential's energies, as the lowest states of the close polymorphs and of some unlike ones, with samples of the orderings, so some low states are left out. The relaxations used a coarser k-mesh than the final energies and bands. A structure is given by its space group, its conventional cell in Å and degrees, and one atom of each site, with its Wyckoff position and fractional coordinates. Wave vectors and meshes refer to the primitive cell that was calculated, which isn't always the one printed. An atom's neighbours are those within 1.2 times the distance of its nearest, with each distance scaled by the two atoms' covalent radii, and any within the sum of those radii.

F1-1, one ordering of polymorph F1, has 48 atoms in the cell that was calculated.
Its relaxation, from the learned potential's structure, with the volume in Å³/atom, the pressure in GPa, the largest force in eV/Å and the energy in meV/atom above the last step's:
30.888 +0.05 0.182 +0.94
31.510 -0.39 0.182 +1.73
30.898 +0.01 0.048 +0.14
30.879 +0.06 0.041 +0.07
30.948 -0.02 0.032 0.00
Relaxed:
Cm; a 12.645, b 8.780, c 26.780, α 90.0, β 92.2, γ 90.0
Na 4b 0.640 0.750 0.963
Na 4b 0.656 0.750 0.136
Na 2a 0.898 0.000 0.042
Na 2a 0.398 0.000 0.042
Li 2a 0.925 0.000 0.204
Li 2a 0.424 0.000 0.205
Ga 4b 0.627 0.752 0.319
Ga 2a 0.800 0.000 0.355
Ga 2a 0.297 0.000 0.350
Cu 2a 0.718 0.000 0.785
Cu 4b 0.465 0.251 0.702
Cu 2a 0.693 0.000 0.456
Cu 2a 0.209 0.000 0.625
Cu 2a 0.192 0.000 0.459
Ag 2a 0.709 0.000 0.630
Ag 4b 0.448 0.253 0.535
Ag 4b 0.475 0.246 0.864
Ag 2a 0.218 0.000 0.781
I 2a 0.587 0.000 0.539
I 4b 0.385 0.249 0.959
I 4b 0.335 0.235 0.625
I 4b 0.344 0.266 0.779
I 2a 0.576 0.000 0.712
I 2a 0.625 0.000 0.870
I 2a 0.648 0.000 0.048
I 4b 0.303 0.249 0.452
I 4b 0.404 0.250 0.130
I 4b 0.412 0.251 0.280
I 2a 0.655 0.000 0.220
I 2a 0.540 0.000 0.389
I 2a 0.092 0.000 0.543
I 2a 0.078 0.000 0.697
I 2a 0.120 0.000 0.874
I 2a 0.148 0.000 0.048
I 2a 0.156 0.000 0.220
I 2a 0.041 0.000 0.391
Na has 6 I at 3.11–3.32 Å; Li has 6 I at 2.94–3.45 Å; Ga has 4 or 6 I at 2.88–3.50 Å (uncounted ones from 3.48); Cu has 4 I at 2.59–2.63 Å; Ag has 4 I at 2.77–2.90 Å.
By those neighbours, the Na polyhedra share corners and edges with one another and form sheets; the Li polyhedra share corners and edges with one another and form sheets; the Ga polyhedra share corners and edges with one another and form sheets; the Cu polyhedra share corners with one another and form sheets; the Ag polyhedra share corners with one another and form sheets. All the bonds between cations and anions together form a three-dimensional network.

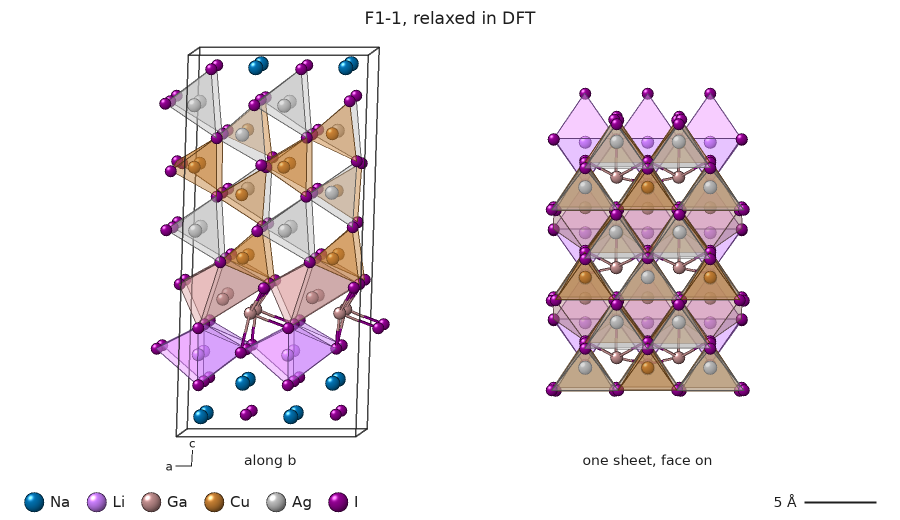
F1-1, relaxed in DFT, seen along b (left) and as one sheet, face on (right), with its conventional cell outlined. Polyhedra are drawn round Li, Ga, Cu and Ag where four to nine neighbours enclose it, and the bonds of Na are left out.

Volume 30.95 Å³/atom. Energy +3.1 meV/atom above DFT's lowest, where the learned potential had 0.0 above its own lowest of these.
On the final k-mesh, 3×3×1, the largest force is 0.039 eV/Å.
The gap is 1.70 eV, and direct.
The valence top lies at k = (0.000, 0.000, 0.000) in the calculated cell's axes, and is, by the weights at the k-mesh's own edge, 60% Cu d, 31% I p and 6% Ag d. Its inverse masses along x, y and z are 1.14, 3.35 and 0.00 per electron mass.
The conduction bottom lies at k = (0.000, 0.000, 0.000) in the calculated cell's axes, and is, by the weights at the k-mesh's own edge, 40% Ga p, 17% I p, 13% I s, 11% Cu s and 8% Ga s. Its inverse masses along x, y and z are 2.33, 0.71 and 0.16 per electron mass.
The relaxation and the bands in r²SCAN+rVV10 took 28156 s on 16 CPU cores (AMD EPYC).
In our DFT code, on that code's own k-mesh, r²SCAN without rVV10 gives a gap of 1.73 eV and the hybrid with 18.0% exact exchange 2.96 eV. That share is 1/ε∞, with ε∞ = 5.55 from r²SCAN's linear response for S123, since this one's own ε∞ wasn't calculated. Adding the shift gives 2.94 eV.
The density of states per eV and atom, smeared by 0.1 eV, against the energy in eV from the valence top. An orbital's share counts only what lies in the atoms' spheres. Energies with no states are left out. Columns: total, Cu d, Ga s, Ag d, I p, I d.
-7.0: 0.04 0.00 0.01 0.00 0.00 0.00
-6.8: 0.05 0.00 0.02 0.00 0.01 0.00
-6.6: 0.09 0.00 0.03 0.00 0.01 0.00
-6.4: 0.13 0.00 0.04 0.00 0.01 0.00
-6.2: 0.04 0.00 0.01 0.00 0.01 0.00
-6.0: 0.10 0.00 0.03 0.00 0.01 0.00
-5.8: 0.11 0.00 0.03 0.00 0.02 0.00
-5.6: 0.13 0.00 0.02 0.00 0.03 0.00
-5.4: 0.42 0.00 0.03 0.03 0.12 0.00
-5.2: 0.51 0.01 0.01 0.06 0.16 0.00
-5.0: 0.54 0.01 0.01 0.11 0.15 0.00
-4.8: 0.92 0.02 0.01 0.24 0.25 0.00
-4.6: 1.32 0.02 0.01 0.50 0.31 0.00
-4.4: 1.24 0.03 0.00 0.50 0.28 0.00
-4.2: 1.28 0.05 0.00 0.44 0.31 0.00
-4.0: 1.20 0.07 0.00 0.35 0.32 0.00
-3.8: 1.19 0.07 0.00 0.38 0.30 0.00
-3.6: 1.45 0.06 0.00 0.60 0.30 0.00
-3.4: 1.41 0.10 0.01 0.51 0.32 0.00
-3.2: 0.99 0.08 0.01 0.26 0.27 0.00
-3.0: 0.76 0.06 0.01 0.12 0.25 0.00
-2.8: 0.99 0.10 0.01 0.18 0.30 0.00
-2.6: 1.22 0.14 0.01 0.23 0.38 0.00
-2.4: 1.34 0.16 0.01 0.20 0.46 0.00
-2.2: 1.34 0.17 0.01 0.16 0.49 0.00
-2.0: 1.23 0.18 0.01 0.14 0.45 0.00
-1.8: 1.06 0.27 0.02 0.09 0.35 0.00
-1.6: 1.57 0.88 0.02 0.07 0.27 0.01
-1.4: 1.46 0.91 0.03 0.06 0.20 0.01
-1.2: 1.17 0.70 0.03 0.05 0.17 0.00
-1.0: 0.98 0.57 0.02 0.03 0.15 0.00
-0.8: 0.87 0.49 0.02 0.03 0.15 0.00
-0.6: 0.62 0.34 0.01 0.02 0.12 0.00
-0.4: 0.36 0.19 0.00 0.02 0.08 0.00
-0.2: 0.18 0.09 0.00 0.01 0.04 0.00
0.0: 0.03 0.02 0.00 0.00 0.01 0.00
1.6: 0.03 0.00 0.00 0.00 0.00 0.00
1.8: 0.20 0.00 0.01 0.00 0.02 0.00
2.0: 0.33 0.00 0.01 0.00 0.03 0.01
2.2: 0.14 0.00 0.00 0.00 0.01 0.00
2.4: 0.13 0.00 0.01 0.00 0.01 0.00
2.6: 0.16 0.00 0.00 0.00 0.01 0.00
2.8: 0.24 0.00 0.00 0.00 0.02 0.01
3.0: 0.34 0.01 0.00 0.00 0.03 0.01
3.2: 0.40 0.01 0.00 0.00 0.04 0.02
3.4: 0.47 0.01 0.00 0.00 0.04 0.02
3.6: 0.55 0.01 0.00 0.01 0.05 0.03
3.8: 0.55 0.01 0.00 0.01 0.05 0.03
4.0: 0.56 0.01 0.00 0.01 0.04 0.04
4.2: 0.55 0.01 0.00 0.01 0.04 0.03
4.4: 0.52 0.01 0.00 0.01 0.04 0.03
4.6: 0.63 0.01 0.00 0.01 0.04 0.04
4.8: 0.80 0.01 0.00 0.01 0.05 0.06
5.0: 0.74 0.01 0.00 0.01 0.05 0.06
5.2: 0.74 0.01 0.00 0.01 0.06 0.06
5.4: 0.60 0.01 0.00 0.01 0.04 0.05
5.6: 0.65 0.01 0.00 0.01 0.05 0.06

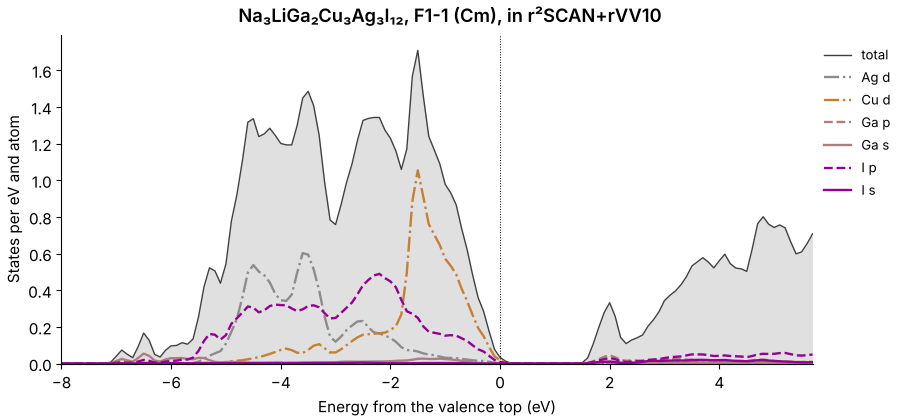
Density of states of F1-1, smeared by 0.1 eV. The gap on the k-mesh is 1.70 eV. The valence top has most weight on Cu d, and the conduction bottom on Ga p. No bands along a path were calculated for this cell of 48 atoms.

F1-1432, an ordering of polymorph F1, has 48 atoms in the cell that was calculated.
Relaxed:
P1; a 7.736, b 7.749, c 26.922, α 89.3, β 89.3, γ 69.5
Na 0.630 0.128 0.043
Na 0.637 0.140 0.699
Na 0.133 0.124 0.962
Na 0.135 0.135 0.786
Na 0.131 0.632 0.871
Na 0.621 0.635 0.961
Li 0.759 0.784 0.216
Li 0.774 0.268 0.302
Ga 0.632 0.133 0.871
Ga 0.126 0.627 0.042
Ga 0.138 0.637 0.696
Ga 0.637 0.634 0.785
Cu 0.268 0.771 0.460
Cu 0.268 0.766 0.294
Cu 0.262 0.762 0.128
Cu 0.272 0.272 0.542
Cu 0.768 0.269 0.465
Cu 0.767 0.772 0.541
Ag 0.293 0.248 0.217
Ag 0.277 0.264 0.385
Ag 0.131 0.126 0.618
Ag 0.765 0.779 0.383
Ag 0.791 0.289 0.138
Ag 0.634 0.637 0.621
I 0.407 0.409 0.466
I 0.385 0.888 0.049
I 0.377 0.878 0.376
I 0.383 0.867 0.211
I 0.399 0.407 0.300
I 0.395 0.399 0.131
I 0.378 0.380 0.958
I 0.404 0.909 0.532
I 0.376 0.878 0.874
I 0.390 0.898 0.694
I 0.382 0.381 0.786
I 0.403 0.396 0.616
I 0.905 0.908 0.465
I 0.878 0.380 0.042
I 0.887 0.388 0.386
I 0.901 0.411 0.223
I 0.907 0.895 0.296
I 0.899 0.896 0.133
I 0.879 0.880 0.958
I 0.906 0.407 0.537
I 0.885 0.387 0.873
I 0.891 0.381 0.695
I 0.888 0.891 0.786
I 0.891 0.901 0.615
Na has 6 I at 3.09–3.30 Å; Li has 4 I at 2.70–2.76 Å; Ga has 6 I at 3.11–3.34 Å; Cu has 4 I at 2.59–2.69 Å; Ag has 4 or 6 I at 2.74–3.44 Å.
By those neighbours, the Na polyhedra share corners and edges with one another and form sheets; the Li polyhedra share corners with one another and form chains; the Ga polyhedra share corners and edges with one another and form sheets; the Cu polyhedra share corners with one another and form sheets; the Ag polyhedra share corners and edges with one another and form sheets. All the bonds between cations and anions together form a three-dimensional network.
Volume 31.49 Å³/atom. Energy +8.0 meV/atom above DFT's lowest, where the learned potential had +8.2 above its own lowest of these.
On the final k-mesh, 3×3×1, the largest force is 0.038 eV/Å.
The gap is 1.65 eV, and direct.
The valence top lies at k = (0.000, 0.000, 0.000) in the calculated cell's axes, and is, by the weights at the k-mesh's own edge, 62% Cu d, 30% I p and 5% Ag d. Its inverse masses along x, y and z are 1.52, 2.39 and 0.00 per electron mass.
The conduction bottom lies at k = (0.000, 0.000, 0.000) in the calculated cell's axes, and is, by the weights at the k-mesh's own edge, 23% I s, 20% Cu s, 18% Ag s, 17% I p and 7% Cu d. Its inverse masses along x, y and z are 2.89, 3.62 and 0.02 per electron mass.
The relaxation and the bands in r²SCAN+rVV10 took 21919 s on 16 CPU cores (AMD EPYC), not counting earlier runs of it.
In our DFT code, on that code's own k-mesh, r²SCAN without rVV10 gives a gap of 1.68 eV and the hybrid with 18.0% exact exchange 2.78 eV. That share is 1/ε∞, with ε∞ = 5.55 from r²SCAN's linear response for S123, since this one's own ε∞ wasn't calculated. Adding the shift gives 2.75 eV.

F1-2224, an ordering of polymorph F1, has 48 atoms in the cell that was calculated.
Relaxed:
P1; a 7.699, b 7.750, c 26.977, α 89.7, β 89.7, γ 70.0
Na 0.695 0.220 0.290
Na 0.876 0.880 0.795
Na 0.886 0.874 0.627
Na 0.869 0.373 0.038
Na 0.881 0.380 0.708
Na 0.374 0.377 0.962
Li 0.727 0.710 0.211
Li 0.707 0.717 0.530
Ga 0.373 0.876 0.041
Ga 0.875 0.376 0.873
Ga 0.378 0.376 0.798
Ga 0.380 0.385 0.627
Cu 0.721 0.714 0.378
Cu 0.726 0.215 0.458
Cu 0.716 0.216 0.128
Cu 0.215 0.219 0.209
Cu 0.218 0.719 0.453
Cu 0.221 0.720 0.296
Ag 0.389 0.879 0.706
Ag 0.376 0.874 0.873
Ag 0.879 0.876 0.964
Ag 0.213 0.229 0.372
Ag 0.212 0.726 0.134
Ag 0.226 0.217 0.536
I 0.583 0.575 0.451
I 0.629 0.117 0.042
I 0.601 0.071 0.385
I 0.573 0.082 0.199
I 0.581 0.627 0.298
I 0.609 0.574 0.130
I 0.619 0.635 0.957
I 0.622 0.098 0.539
I 0.626 0.106 0.883
I 0.629 0.128 0.710
I 0.615 0.648 0.789
I 0.630 0.633 0.626
I 0.086 0.079 0.455
I 0.103 0.620 0.041
I 0.082 0.615 0.374
I 0.108 0.576 0.219
I 0.110 0.078 0.287
I 0.076 0.118 0.132
I 0.125 0.118 0.956
I 0.093 0.610 0.532
I 0.124 0.643 0.881
I 0.130 0.632 0.712
I 0.138 0.112 0.791
I 0.132 0.109 0.630
Na has 4 or 6 I at 2.98–3.32 Å; Li has 4 I at 2.72–2.80 Å; Ga has 6 I at 3.13–3.44 Å; Cu has 4 I at 2.57–2.64 Å; Ag has 4 or 6 I at 2.80–3.21 Å.
By those neighbours, the Na polyhedra share corners and edges with one another and form isolated groups and sheets; no two Li share an anion; the Ga polyhedra share corners and edges with one another and form sheets; the Cu polyhedra share corners with one another and form sheets; the Ag polyhedra share corners and edges with one another and form chains. All the bonds between cations and anions together form a three-dimensional network.
Volume 31.51 Å³/atom. Energy +18.8 meV/atom above DFT's lowest, where the learned potential had +16.1 above its own lowest of these.
On the final k-mesh, 3×3×1, the largest force is 0.012 eV/Å.
The gap is 2.00 eV, and direct.
The valence top lies at k = (0.000, 0.000, 0.000) in the calculated cell's axes, and is, by the weights at the k-mesh's own edge, 65% Cu d, 29% I p and 4% Ag d. Its inverse masses along x, y and z are 1.45, 2.10 and 0.00 per electron mass.
The conduction bottom lies at k = (0.000, 0.000, 0.000) in the calculated cell's axes, and is, by the weights at the k-mesh's own edge, 32% I s, 20% Ag s, 17% Cu s, 10% I p and 9% Ga p. Its inverse masses along x, y and z are 2.56, 3.52 and 2.48 per electron mass.
The relaxation and the bands in r²SCAN+rVV10 took 22607 s on 16 CPU cores (AMD EPYC), not counting earlier runs of it.
In our DFT code, on that code's own k-mesh, r²SCAN without rVV10 gives a gap of 2.05 eV and the hybrid with 18.0% exact exchange 3.38 eV. That share is 1/ε∞, with ε∞ = 5.55 from r²SCAN's linear response for S123, since this one's own ε∞ wasn't calculated. Adding the shift gives 3.34 eV.

F1-418, an ordering of polymorph F1, has 48 atoms in the cell that was calculated.
Relaxed:
P1; a 7.721, b 7.735, c 27.061, α 89.9, β 89.6, γ 70.2
Na 0.369 0.881 0.874
Na 0.877 0.871 0.963
Na 0.869 0.881 0.793
Na 0.875 0.379 0.704
Na 0.869 0.380 0.870
Na 0.365 0.382 0.962
Li 0.370 0.886 0.702
Li 0.855 0.391 0.034
Ga 0.371 0.889 0.042
Ga 0.877 0.875 0.622
Ga 0.374 0.378 0.790
Ga 0.368 0.382 0.622
Cu 0.724 0.713 0.378
Cu 0.726 0.215 0.457
Cu 0.228 0.215 0.216
Cu 0.220 0.713 0.453
Cu 0.225 0.717 0.298
Cu 0.220 0.213 0.535
Ag 0.742 0.703 0.215
Ag 0.729 0.223 0.300
Ag 0.731 0.214 0.136
Ag 0.708 0.718 0.532
Ag 0.219 0.219 0.380
Ag 0.226 0.718 0.133
I 0.583 0.575 0.450
I 0.627 0.131 0.041
I 0.610 0.070 0.383
I 0.586 0.094 0.217
I 0.585 0.607 0.301
I 0.623 0.604 0.125
I 0.623 0.623 0.958
I 0.581 0.110 0.533
I 0.622 0.126 0.878
I 0.622 0.115 0.705
I 0.619 0.639 0.787
I 0.607 0.634 0.628
I 0.086 0.074 0.463
I 0.099 0.603 0.045
I 0.084 0.609 0.375
I 0.128 0.573 0.220
I 0.115 0.075 0.293
I 0.119 0.113 0.135
I 0.109 0.138 0.958
I 0.102 0.573 0.529
I 0.119 0.630 0.876
I 0.123 0.643 0.708
I 0.124 0.120 0.786
I 0.125 0.119 0.622
Na has 6 I at 3.10–3.27 Å; Li has 5 or 6 I at 2.90–3.20 Å; Ga has 6 I at 3.11–3.54 Å; Cu has 4 I at 2.58–2.64 Å; Ag has 4 I at 2.75–2.90 Å.
By those neighbours, the Na polyhedra share corners and edges with one another and form sheets; no two Li share an anion; the Ga polyhedra share corners and edges with one another and form isolated groups and sheets; the Cu polyhedra share corners with one another and form sheets; the Ag polyhedra share corners with one another and form isolated groups and sheets. All the bonds between cations and anions together form a three-dimensional network.
Volume 31.67 Å³/atom. Energy +7.9 meV/atom above DFT's lowest, where the learned potential had +4.0 above its own lowest of these.
On the final k-mesh, 3×3×1, the largest force is 0.020 eV/Å.
The gap is 1.84 eV, and direct.
The valence top lies at k = (0.000, 0.000, 0.000) in the calculated cell's axes, and is, by the weights at the k-mesh's own edge, 60% Cu d, 31% I p and 7% Ag d. Its inverse masses along x, y and z are 1.65, 2.38 and 0.00 per electron mass.
The conduction bottom lies at k = (0.000, 0.000, 0.000) in the calculated cell's axes, and is, by the weights at the k-mesh's own edge, 37% I s, 23% Cu s, 16% Ag s, 13% I p and 3% Ga p. Its inverse masses along x, y and z are 3.25, 3.77 and 0.38 per electron mass.
The relaxation and the bands in r²SCAN+rVV10 took 19750 s on 16 CPU cores (AMD EPYC), not counting earlier runs of it.
In our DFT code, on that code's own k-mesh, r²SCAN without rVV10 gives a gap of 1.90 eV and the hybrid with 18.0% exact exchange 3.20 eV. That share is 1/ε∞, with ε∞ = 5.55 from r²SCAN's linear response for S123, since this one's own ε∞ wasn't calculated. Adding the shift gives 3.14 eV.

F1-SQS, a special quasirandom structure of polymorph F1, has 48 atoms in the cell that was calculated.
Relaxed:
P1; a 7.985, b 8.461, c 26.236, α 95.1, β 92.0, γ 117.3
Na 0.433 0.913 0.589
Na 0.750 0.802 0.948
Na 0.397 0.331 0.341
Na 0.954 0.760 0.167
Na 0.381 0.410 0.512
Na 0.233 0.286 0.877
Li 0.904 0.824 0.490
Li 0.895 0.468 0.975
Ga 0.369 0.866 0.412
Ga 0.476 0.067 0.209
Ga 0.995 0.704 0.356
Ga 0.732 0.418 0.626
Cu 0.387 0.546 0.213
Cu 0.888 0.278 0.442
Cu 0.999 0.768 0.708
Cu 0.842 0.928 0.749
Cu 0.927 0.995 0.655
Cu 0.853 0.315 0.838
Ag 0.392 0.932 0.015
Ag 0.902 0.179 0.270
Ag 0.052 0.257 0.092
Ag 0.337 0.889 0.844
Ag 0.423 0.445 0.057
Ag 0.154 0.331 0.703
I 0.092 0.607 0.489
I 0.787 0.140 0.006
I 0.691 0.186 0.352
I 0.810 0.055 0.165
I 0.207 0.539 0.292
I 0.263 0.623 0.136
I 0.286 0.566 0.974
I 0.601 0.140 0.500
I 0.730 0.982 0.841
I 0.713 0.107 0.697
I 0.157 0.517 0.803
I 0.164 0.633 0.653
I 0.096 0.115 0.436
I 0.812 0.656 0.051
I 0.581 0.656 0.422
I 0.653 0.477 0.232
I 0.105 0.972 0.281
I 0.328 0.119 0.100
I 0.183 0.969 0.930
I 0.710 0.740 0.580
I 0.671 0.446 0.887
I 0.656 0.575 0.727
I 0.223 0.060 0.765
I 0.235 0.164 0.610
Na has 5 or 6 I at 3.00–3.58 Å (uncounted ones from 3.67); Li has 4 I at 2.72–2.85 Å; Ga has 2 to 5 I at 2.96–3.53 Å (uncounted ones from 3.62); Cu has 3 or 4 I at 2.49–2.71 Å; Ag has 4 or 5 I at 2.79–3.16 Å; Cu–Cu contacts of 2.44 Å.
By those neighbours, the Na polyhedra share corners and edges with one another and form sheets; no two Li share an anion; the Ga polyhedra share corners with one another and form isolated groups; the Cu polyhedra share corners and edges with one another and form isolated groups; the Ag polyhedra share corners and edges with one another and form sheets. All the bonds between cations and anions together form a three-dimensional network.
Volume 32.57 Å³/atom. Energy +43.7 meV/atom above DFT's lowest, where the learned potential had +48.9 above its own lowest of these.
On the final k-mesh, 4×3×1, the largest force is 0.039 eV/Å.
The gap is 1.92 eV, and direct.
The valence top lies at k = (0.000, 0.000, 0.000) in the calculated cell's axes, and is, by the weights at the k-mesh's own edge, 67% Cu d, 26% I p and 3% Ga s. Its inverse masses along x, y and z are 0.26, 0.14 and -0.13 per electron mass.
The conduction bottom lies at k = (0.000, 0.000, 0.000) in the calculated cell's axes, and is, by the weights at the k-mesh's own edge, 26% I p, 21% Cu s, 17% Cu d, 13% I s and 9% Cu p. Its inverse masses along x, y and z are 1.19, 1.47 and -0.42 per electron mass.
The relaxation and the bands in r²SCAN+rVV10 took 38148 s on 16 CPU cores (AMD EPYC), not counting earlier runs of it.
In our DFT code, on that code's own k-mesh, r²SCAN without rVV10 gives a gap of 1.95 eV and the hybrid with 18.0% exact exchange 3.13 eV. That share is 1/ε∞, with ε∞ = 5.55 from r²SCAN's linear response for S123, since this one's own ε∞ wasn't calculated. Adding the shift gives 3.11 eV.

S107, an ordered state, has 24 atoms in the cell that was calculated.
Its relaxation, from the learned potential's structure, with the volume in Å³/atom, the pressure in GPa, the largest force in eV/Å and the energy in meV/atom above the last step's:
30.003 +0.22 0.184 +3.48
29.406 +0.77 0.182 +4.06
29.948 +0.12 0.104 +1.00
29.875 +0.06 0.032 +0.18
29.932 0.00 0.042 +0.06
29.931 +0.07 0.017 0.00
Relaxed:
Pm; a 6.264, b 4.365, c 26.298, α 90.0, β 92.3, γ 90.0
Na 1b 0.305 0.500 0.956
Na 1b 0.332 0.500 0.133
Na 1a 0.821 0.000 0.039
Li 1a 0.830 0.000 0.204
Ga 1b 0.325 0.500 0.318
Ga 1a 0.667 0.000 0.354
Cu 1a 0.455 0.000 0.776
Cu 1a 0.424 0.000 0.619
Cu 1b 0.944 0.500 0.696
Ag 1a 0.642 0.000 0.530
Ag 1b 0.969 0.500 0.856
Ag 1b 0.177 0.500 0.471
I 1a 0.136 0.000 0.545
I 1b 0.797 0.500 0.954
I 1b 0.660 0.500 0.620
I 1b 0.687 0.500 0.772
I 1a 0.178 0.000 0.699
I 1a 0.270 0.000 0.863
I 1a 0.320 0.000 0.044
I 1b 0.644 0.500 0.454
I 1b 0.833 0.500 0.128
I 1b 0.875 0.500 0.279
I 1a 0.359 0.000 0.220
I 1a 0.119 0.000 0.392
Na has 6 I at 3.08–3.29 Å; Li has 6 I at 2.95–3.33 Å; Ga has 5 I at 2.95–3.43 Å; Cu has 4 I at 2.60–2.67 Å; Ag has 4 or 6 I at 2.76–3.35 Å.
By those neighbours, the Na polyhedra share corners and edges with one another and form sheets; the Li polyhedra share corners and edges with one another and form sheets; the Ga polyhedra share edges with one another and form chains; the Cu polyhedra share corners with one another and form sheets; the Ag polyhedra share corners and edges with one another and form chains and sheets. All the bonds between cations and anions together form a three-dimensional network.

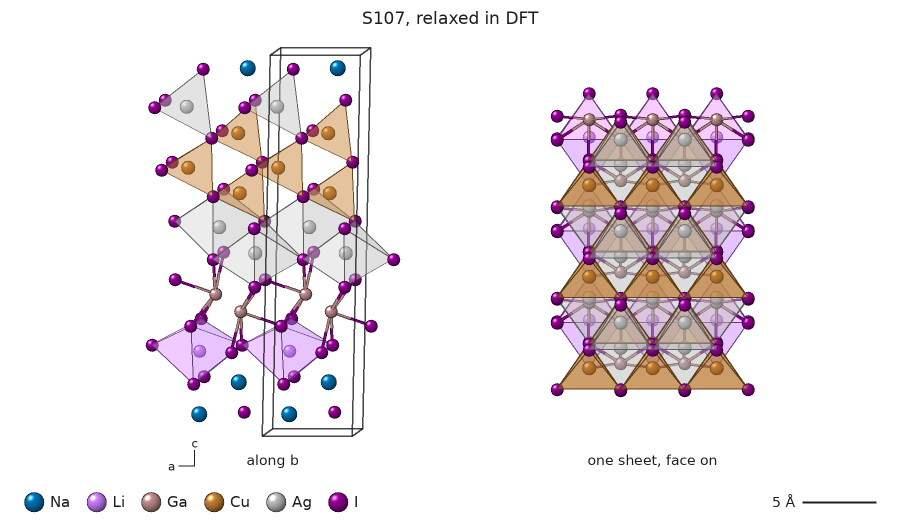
S107, relaxed in DFT, seen along b (left) and as one sheet, face on (right), with its conventional cell outlined. Polyhedra are drawn round Li, Cu and Ag, and the bonds of Na are left out.

Volume 29.93 Å³/atom. Energy +4.3 meV/atom above DFT's lowest, where the learned potential had +2.7 above its own lowest of these.
On the final k-mesh, 5×4×1, the largest force is 0.072 eV/Å.
The gap is 1.51 eV, and direct to within rounding.
The valence top lies at Γ, and is, by the weights at the k-mesh's own edge, 67% Cu d and 30% I p. Its inverse masses along x, y and z are 1.09, 3.82 and 0.00 per electron mass.
The conduction bottom lies at B, and is, by the weights at the k-mesh's own edge, 24% I s, 18% Cu s, 18% Ag s, 17% I p and 7% Cu d. Its inverse masses along x, y and z are 2.44, 3.84 and 0.68 per electron mass.
The relaxation and the bands in r²SCAN+rVV10 took 7028 s on 16 CPU cores (Intel(R) Xeon(R) Processor).
In our DFT code, on that code's own k-mesh, r²SCAN without rVV10 gives a gap of 1.56 eV and the hybrid with 18.0% exact exchange 2.90 eV. That share is 1/ε∞, with ε∞ = 5.55 from r²SCAN's linear response for S123, since this one's own ε∞ wasn't calculated. Adding the shift gives 2.85 eV.
The bands nearest the valence top, in eV from it:
Γ: -1.11 -0.97 -0.92 -0.78 -0.39 -0.28 -0.12 0.00 1.53 2.14 2.36 2.61 2.72 3.10 3.24 3.43
Z: -1.40 -1.35 -1.30 -1.20 -1.13 -1.10 -0.71 -0.69 1.65 2.14 2.21 2.43 3.03 3.11 3.34 3.52
D: -1.40 -1.35 -1.30 -1.20 -1.13 -1.10 -0.71 -0.70 1.65 2.15 2.21 2.43 3.05 3.15 3.34 3.48
B: -1.13 -0.96 -0.91 -0.79 -0.39 -0.28 -0.12 0.00 1.51 2.16 2.42 2.61 2.62 3.09 3.30 3.47
A: -0.83 -0.74 -0.72 -0.69 -0.59 -0.57 -0.51 -0.47 1.94 2.10 2.61 2.64 2.86 3.04 3.20 3.38
E: -1.25 -1.15 -0.93 -0.90 -0.86 -0.72 -0.67 -0.62 1.82 1.86 2.64 2.88 3.08 3.23 3.65 3.70
C_2: -1.25 -1.16 -0.93 -0.90 -0.85 -0.71 -0.68 -0.61 1.82 1.85 2.65 2.90 3.06 3.23 3.67 3.67
Y_2: -0.83 -0.74 -0.72 -0.70 -0.59 -0.57 -0.51 -0.47 1.94 2.10 2.61 2.63 2.85 3.04 3.21 3.38
0.5 of the way from Γ to Z: -1.18 -1.16 -1.08 -1.03 -1.01 -0.84 -0.60 -0.33 1.80 2.29 2.95 3.02 3.14 3.22 3.50 3.67
0.5 of the way from Z to D: -1.40 -1.35 -1.30 -1.20 -1.13 -1.10 -0.71 -0.70 1.65 2.14 2.21 2.43 3.04 3.13 3.34 3.50
0.5 of the way from D to B: -1.19 -1.16 -1.08 -1.03 -1.01 -0.84 -0.60 -0.33 1.81 2.29 2.96 3.02 3.11 3.25 3.47 3.69
0.5 of the way from B to Γ: -1.12 -0.96 -0.92 -0.78 -0.39 -0.28 -0.12 0.00 1.52 2.15 2.38 2.61 2.67 3.10 3.28 3.45
0.5 of the way from Γ to A: -1.02 -0.91 -0.85 -0.78 -0.46 -0.36 -0.27 -0.23 1.97 2.31 2.37 2.60 2.70 3.06 3.11 3.35
0.5 of the way from A to E: -1.10 -1.04 -1.01 -0.78 -0.70 -0.68 -0.56 -0.55 1.87 2.10 3.10 3.29 3.41 3.45 3.68 3.81
0.5 of the way from E to Z: -1.33 -1.25 -1.21 -1.07 -1.05 -0.91 -0.72 -0.69 1.76 1.97 2.53 2.57 3.27 3.28 3.67 3.76
0.5 of the way from Z to C_2: -1.32 -1.25 -1.21 -1.07 -1.05 -0.91 -0.72 -0.69 1.76 1.97 2.53 2.57 3.27 3.28 3.67 3.75
0.5 of the way from C_2 to Y_2: -1.09 -1.04 -1.01 -0.78 -0.70 -0.68 -0.55 -0.55 1.87 2.10 3.09 3.32 3.38 3.46 3.68 3.84
0.5 of the way from Y_2 to Γ: -1.01 -0.91 -0.86 -0.78 -0.46 -0.36 -0.28 -0.23 1.97 2.31 2.36 2.60 2.70 3.06 3.11 3.35
The density of states per eV and atom, smeared by 0.1 eV, against the energy in eV from the valence top. An orbital's share counts only what lies in the atoms' spheres. Energies with no states are left out. Columns: total, Cu s, Cu d, Ag d, I p, I d.
-7.2: 0.01 0.00 0.00 0.00 0.00 0.00
-7.0: 0.04 0.00 0.00 0.00 0.00 0.00
-6.8: 0.07 0.00 0.00 0.00 0.01 0.00
-6.6: 0.08 0.00 0.00 0.00 0.01 0.00
-6.4: 0.07 0.00 0.00 0.00 0.01 0.00
-6.2: 0.10 0.00 0.00 0.00 0.01 0.00
-6.0: 0.07 0.00 0.00 0.00 0.01 0.00
-5.8: 0.14 0.00 0.00 0.00 0.03 0.00
-5.6: 0.28 0.02 0.00 0.01 0.07 0.00
-5.4: 0.51 0.04 0.01 0.03 0.15 0.00
-5.2: 0.50 0.04 0.01 0.05 0.16 0.00
-5.0: 0.36 0.01 0.01 0.06 0.11 0.00
-4.8: 0.60 0.01 0.02 0.14 0.16 0.00
-4.6: 1.03 0.01 0.03 0.34 0.25 0.00
-4.4: 1.40 0.01 0.03 0.52 0.32 0.00
-4.2: 1.28 0.01 0.04 0.44 0.30 0.00
-4.0: 1.33 0.00 0.06 0.43 0.33 0.00
-3.8: 1.58 0.00 0.10 0.52 0.39 0.00
-3.6: 1.73 0.00 0.12 0.67 0.38 0.00
-3.4: 1.53 0.00 0.11 0.62 0.33 0.00
-3.2: 0.97 0.00 0.06 0.29 0.26 0.00
-3.0: 0.98 0.00 0.05 0.22 0.31 0.00
-2.8: 0.89 0.00 0.05 0.13 0.33 0.00
-2.6: 0.90 0.00 0.05 0.10 0.36 0.00
-2.4: 0.96 0.00 0.07 0.11 0.38 0.00
-2.2: 1.18 0.00 0.12 0.14 0.46 0.00
-2.0: 1.36 0.00 0.27 0.15 0.47 0.00
-1.8: 1.55 0.00 0.78 0.09 0.31 0.01
-1.6: 1.58 0.00 1.04 0.05 0.20 0.01
-1.4: 1.36 0.00 0.78 0.08 0.21 0.00
-1.2: 1.18 0.00 0.63 0.07 0.21 0.00
-1.0: 0.91 0.00 0.46 0.06 0.17 0.00
-0.8: 0.73 0.00 0.36 0.04 0.15 0.00
-0.6: 0.49 0.00 0.26 0.02 0.11 0.00
-0.4: 0.36 0.00 0.20 0.01 0.08 0.00
-0.2: 0.17 0.00 0.10 0.00 0.04 0.00
0.0: 0.03 0.00 0.02 0.00 0.01 0.00
1.4: 0.01 0.00 0.00 0.00 0.00 0.00
1.6: 0.06 0.00 0.00 0.00 0.00 0.00
1.8: 0.30 0.00 0.00 0.00 0.03 0.01
2.0: 0.24 0.00 0.00 0.00 0.02 0.01
2.2: 0.13 0.00 0.00 0.00 0.01 0.00
2.4: 0.25 0.00 0.00 0.00 0.02 0.01
2.6: 0.28 0.01 0.00 0.00 0.03 0.01
2.8: 0.22 0.01 0.00 0.00 0.02 0.01
3.0: 0.31 0.01 0.00 0.00 0.03 0.01
3.2: 0.47 0.02 0.01 0.00 0.05 0.02
3.4: 0.46 0.02 0.01 0.00 0.04 0.02
3.6: 0.50 0.04 0.01 0.00 0.05 0.03
3.8: 0.53 0.05 0.01 0.00 0.05 0.03
4.0: 0.47 0.04 0.01 0.00 0.04 0.03
4.2: 0.48 0.03 0.01 0.00 0.03 0.03
4.4: 0.59 0.03 0.01 0.00 0.04 0.04
4.6: 0.60 0.01 0.01 0.00 0.04 0.04
4.8: 0.73 0.01 0.01 0.00 0.05 0.05
5.0: 0.68 0.01 0.01 0.00 0.05 0.05
5.2: 0.64 0.01 0.01 0.00 0.05 0.05
5.4: 0.66 0.01 0.01 0.00 0.05 0.06
5.6: 0.72 0.01 0.01 0.01 0.05 0.07
5.8: 0.79 0.00 0.01 0.01 0.06 0.08
6.0: 0.81 0.00 0.01 0.01 0.05 0.09

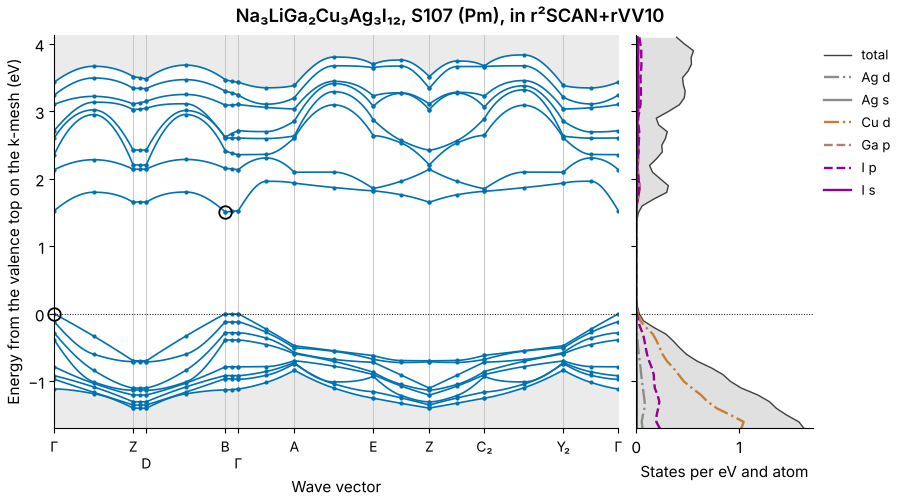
Bands and density of states of S107, in its cell of 24 atoms. The gap is 1.51 eV and direct to within 0.005 eV. The valence top lies at Γ with most weight on Cu d, and the conduction bottom at B with most on I s. Dots are calculated levels and lines join them in order of energy; only 16 bands round the valence top were kept, and any others lie in the grey areas. Rings mark the band edges.

S110, an ordered state, has 24 atoms in the cell that was calculated.
Its relaxation, from the learned potential's structure, with the volume in Å³/atom, the pressure in GPa, the largest force in eV/Å and the energy in meV/atom above the last step's:
30.989 +0.06 0.205 +2.44
30.373 +0.59 0.207 +3.39
30.995 +0.02 0.086 +0.84
30.999 0.00 0.055 +0.34
30.982 0.00 0.053 +0.25
30.973 +0.10 0.032 +0.18
31.084 -0.06 0.041 +0.15
31.077 +0.11 0.029 +0.03
31.127 -0.03 0.058 +0.11
31.114 -0.08 0.028 +0.04
31.103 -0.03 0.019 0.00
Relaxed:
P1; a 4.437, b 7.658, c 22.940, α 90.6, β 90.2, γ 106.7
Na 0.503 0.015 0.677
Na 0.235 0.470 0.766
Na 0.970 0.932 0.846
Li 0.784 0.578 0.602
Ga 0.070 0.157 0.499
Ga 0.798 0.468 0.968
Cu 0.325 0.665 0.283
Cu 0.777 0.562 0.126
Cu 0.608 0.225 0.364
Ag 0.061 0.108 0.208
Ag 0.504 0.001 0.033
Ag 0.917 0.824 0.457
I 0.313 0.641 0.071
I 0.155 0.323 0.312
I 0.607 0.212 0.141
I 0.699 0.411 0.464
I 0.333 0.659 0.887
I 0.863 0.731 0.715
I 0.063 0.127 0.969
I 0.438 0.874 0.376
I 0.857 0.730 0.227
I 0.401 0.807 0.557
I 0.599 0.195 0.798
I 0.140 0.291 0.622
Na has 6 I at 3.07–3.54 Å; Li has 6 I at 2.82–3.38 Å; Ga has 3 or 5 I at 2.96–3.55 Å; Cu has 4 I at 2.59–2.64 Å; Ag has 4 or 5 I at 2.79–3.23 Å.
By those neighbours, the Na polyhedra share corners and edges with one another and form sheets; the Li polyhedra share edges with one another and form chains; the Ga polyhedra share corners and edges with one another and form chains; the Cu polyhedra share corners with one another and form sheets; the Ag polyhedra share corners and edges with one another and form chains. All the bonds between cations and anions together form a three-dimensional network.

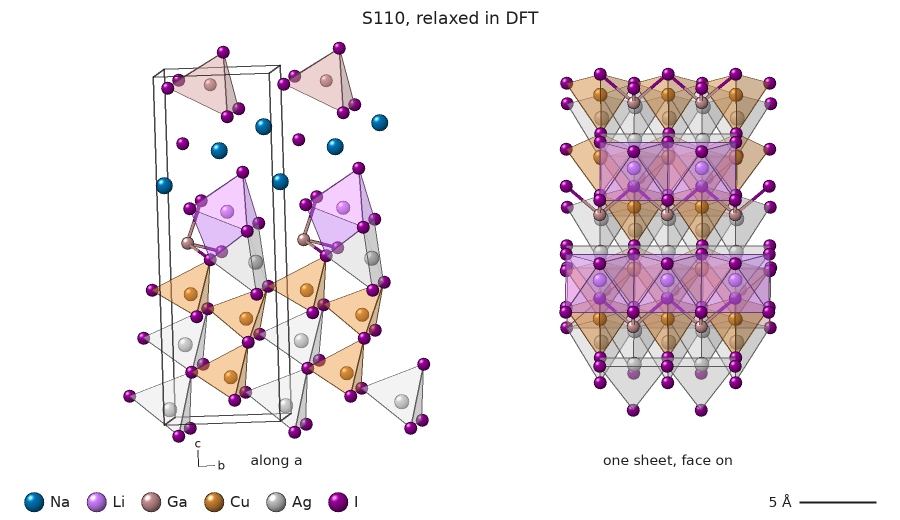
S110, relaxed in DFT, seen along a (left) and as one sheet, face on (right), with its conventional cell outlined. Polyhedra are drawn round Li, Ga, Cu and Ag where four to nine neighbours enclose it, and the bonds of Na are left out.

Volume 31.10 Å³/atom. Energy +3.0 meV/atom above DFT's lowest, where the learned potential had +2.8 above its own lowest of these.
On the final k-mesh, 6×3×1, the largest force is 0.042 eV/Å.
The gap is 1.71 eV, and the smallest direct one 1.75 eV.
The valence top lies at Γ, and is, by the weights at the k-mesh's own edge, 57% Cu d, 32% I p and 8% Ag d. Its inverse masses along x, y and z are 0.70, 1.79 and 0.00 per electron mass.
The conduction bottom lies at 0.5 of the way from Y to Γ, and is, by the weights at the k-mesh's own edge, 24% I p, 17% Ga p, 16% Ag s, 15% I s and 10% Ga s. Its inverse masses along x, y and z are 2.56, 0.53 and 0.05 per electron mass.
The relaxation and the bands in r²SCAN+rVV10 took 9030 s on 16 CPU cores (AMD EPYC).
In our DFT code, on that code's own k-mesh, r²SCAN without rVV10 gives a gap of 1.75 eV and the hybrid with 18.0% exact exchange 2.99 eV. That share is 1/ε∞, with ε∞ = 5.55 from r²SCAN's linear response for S123, since this one's own ε∞ wasn't calculated. Adding the shift gives 2.95 eV.
The bands nearest the valence top, in eV from it:
Γ: -0.85 -0.82 -0.70 -0.50 -0.40 -0.18 -0.11 0.00 1.75 2.20 2.52 2.72 2.95 3.33 3.37 3.54
X: -0.85 -0.83 -0.70 -0.49 -0.40 -0.18 -0.11 0.00 1.75 2.22 2.56 2.65 2.95 3.35 3.38 3.46
Y: -0.92 -0.77 -0.65 -0.52 -0.50 -0.46 -0.27 -0.23 1.76 2.26 2.44 2.76 2.93 3.08 3.17 3.46
Z: -1.27 -1.11 -1.10 -0.99 -0.88 -0.80 -0.67 -0.64 1.91 2.48 2.62 2.94 3.06 3.19 3.60 3.76
R_2: -1.27 -1.11 -1.11 -0.96 -0.87 -0.81 -0.66 -0.65 1.92 2.47 2.56 2.97 3.00 3.17 3.58 3.81
T_2: -1.27 -1.11 -1.10 -0.96 -0.88 -0.81 -0.66 -0.64 1.91 2.48 2.56 2.94 3.02 3.21 3.54 3.81
U_2: -1.27 -1.12 -1.11 -0.99 -0.87 -0.81 -0.67 -0.64 1.91 2.48 2.61 2.96 3.03 3.17 3.63 3.78
V_2: -0.92 -0.78 -0.64 -0.53 -0.50 -0.46 -0.27 -0.23 1.76 2.26 2.44 2.77 2.93 3.08 3.16 3.46
0.5 of the way from Γ to X: -0.85 -0.83 -0.70 -0.49 -0.40 -0.18 -0.11 0.00 1.75 2.21 2.54 2.69 2.95 3.34 3.37 3.50
0.5 of the way from Y to Γ: -0.96 -0.72 -0.67 -0.52 -0.47 -0.35 -0.17 -0.15 1.71 2.33 2.54 2.64 2.99 3.20 3.41 3.43
0.5 of the way from Γ to Z: -1.11 -0.99 -0.80 -0.71 -0.66 -0.49 -0.34 -0.31 2.13 2.67 2.89 3.05 3.19 3.46 3.60 3.83
0.5 of the way from R_2 to Γ: -1.11 -0.98 -0.82 -0.71 -0.64 -0.49 -0.36 -0.30 2.12 2.68 2.87 3.02 3.20 3.40 3.60 3.83
0.5 of the way from Γ to T_2: -1.11 -0.99 -0.82 -0.71 -0.64 -0.49 -0.36 -0.30 2.12 2.68 2.86 3.03 3.17 3.41 3.60 3.84
0.5 of the way from U_2 to Γ: -1.11 -0.98 -0.81 -0.71 -0.67 -0.49 -0.34 -0.31 2.13 2.68 2.90 3.04 3.19 3.46 3.59 3.83
0.5 of the way from Γ to V_2: -0.96 -0.73 -0.67 -0.52 -0.47 -0.35 -0.17 -0.15 1.71 2.34 2.54 2.65 2.98 3.21 3.41 3.42
The density of states per eV and atom, smeared by 0.1 eV, against the energy in eV from the valence top. An orbital's share counts only what lies in the atoms' spheres. Energies with no states are left out. Columns: total, Cu d, Ga s, Ga p, Ag d, I p, I d.
-6.6: 0.11 0.00 0.03 0.00 0.01 0.01 0.00
-6.4: 0.24 0.00 0.08 0.00 0.01 0.03 0.00
-6.2: 0.06 0.00 0.02 0.00 0.00 0.01 0.00
-5.8: 0.05 0.00 0.01 0.00 0.00 0.01 0.00
-5.6: 0.25 0.00 0.06 0.00 0.01 0.05 0.00
-5.4: 0.41 0.00 0.04 0.00 0.02 0.11 0.00
-5.2: 0.45 0.01 0.01 0.00 0.05 0.14 0.00
-5.0: 0.50 0.01 0.01 0.00 0.08 0.15 0.00
-4.8: 0.82 0.01 0.00 0.00 0.24 0.21 0.00
-4.6: 1.07 0.02 0.00 0.00 0.38 0.25 0.00
-4.4: 1.35 0.04 0.00 0.00 0.54 0.30 0.00
-4.2: 1.44 0.05 0.01 0.00 0.58 0.31 0.00
-4.0: 1.21 0.06 0.00 0.00 0.43 0.28 0.00
-3.8: 1.24 0.08 0.00 0.00 0.34 0.34 0.00
-3.6: 1.44 0.09 0.01 0.00 0.46 0.36 0.00
-3.4: 1.45 0.09 0.01 0.00 0.54 0.33 0.00
-3.2: 1.16 0.08 0.00 0.00 0.34 0.31 0.00
-3.0: 0.86 0.05 0.00 0.00 0.15 0.29 0.00
-2.8: 0.93 0.06 0.00 0.00 0.13 0.33 0.00
-2.6: 1.16 0.10 0.00 0.00 0.19 0.40 0.00
-2.4: 1.09 0.11 0.00 0.00 0.18 0.38 0.00
-2.2: 0.97 0.08 0.00 0.00 0.11 0.38 0.00
-2.0: 1.05 0.11 0.01 0.00 0.10 0.42 0.00
-1.8: 1.37 0.43 0.01 0.00 0.12 0.40 0.00
-1.6: 1.82 1.09 0.02 0.00 0.08 0.28 0.01
-1.4: 1.34 0.80 0.03 0.00 0.06 0.19 0.00
-1.2: 1.15 0.67 0.03 0.00 0.07 0.17 0.00
-1.0: 1.06 0.57 0.04 0.00 0.05 0.18 0.00
-0.8: 0.81 0.44 0.02 0.00 0.04 0.15 0.00
-0.6: 0.68 0.36 0.02 0.00 0.03 0.14 0.00
-0.4: 0.47 0.24 0.01 0.00 0.02 0.10 0.00
-0.2: 0.26 0.13 0.00 0.00 0.01 0.06 0.00
0.0: 0.06 0.03 0.00 0.00 0.00 0.01 0.00
1.6: 0.02 0.00 0.00 0.00 0.00 0.00 0.00
1.8: 0.10 0.00 0.01 0.01 0.00 0.01 0.00
2.0: 0.24 0.00 0.02 0.02 0.00 0.03 0.01
2.2: 0.10 0.00 0.00 0.01 0.00 0.01 0.00
2.4: 0.14 0.00 0.00 0.01 0.00 0.01 0.00
2.6: 0.33 0.00 0.00 0.03 0.00 0.02 0.01
2.8: 0.42 0.00 0.00 0.04 0.00 0.03 0.01
3.0: 0.52 0.01 0.00 0.05 0.01 0.04 0.02
3.2: 0.36 0.00 0.00 0.03 0.00 0.03 0.01
3.4: 0.51 0.01 0.00 0.04 0.00 0.04 0.02
3.6: 0.45 0.01 0.00 0.03 0.00 0.04 0.02
3.8: 0.43 0.01 0.00 0.02 0.00 0.04 0.02
4.0: 0.57 0.01 0.00 0.02 0.00 0.05 0.03
4.2: 0.55 0.01 0.00 0.01 0.01 0.05 0.03
4.4: 0.51 0.01 0.00 0.01 0.00 0.04 0.03
4.6: 0.62 0.01 0.00 0.01 0.01 0.05 0.04
4.8: 0.57 0.01 0.00 0.01 0.00 0.04 0.04
5.0: 0.63 0.01 0.00 0.01 0.00 0.04 0.05
5.2: 0.64 0.01 0.00 0.01 0.00 0.04 0.05
5.4: 0.77 0.01 0.00 0.01 0.01 0.06 0.07
5.6: 0.73 0.01 0.00 0.01 0.01 0.05 0.07
5.8: 0.79 0.01 0.00 0.00 0.01 0.05 0.08
6.0: 0.82 0.01 0.00 0.01 0.01 0.05 0.09

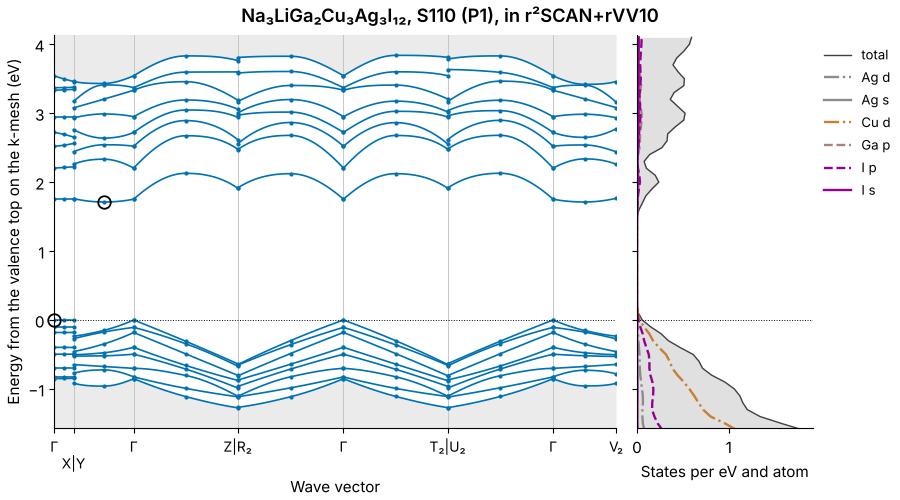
Bands and density of states of S110, in its cell of 24 atoms. The gap is 1.71 eV and indirect. The valence top lies at Γ with most weight on Cu d, and the conduction bottom between Y and Γ with most on I p. Dots are calculated levels and lines join them in order of energy; only 16 bands round the valence top were kept, and any others lie in the grey areas. Rings mark the band edges.

S1136, an ordered state, has 24 atoms in the cell that was calculated.
Its relaxation, from the learned potential's structure, with the volume in Å³/atom, the pressure in GPa, the largest force in eV/Å and the energy in meV/atom above the last step's:
29.939 +0.33 0.188 +19.32
30.541 -0.10 0.184 +19.08
30.412 -0.07 0.086 +16.36
30.192 +0.04 0.088 +15.98
30.246 -0.01 0.054 +15.69
30.309 -0.01 0.023 +15.56
30.309 -0.24 0.095 +1.26
29.706 +0.25 0.101 +1.09
29.957 +0.21 0.064 +0.04
30.211 -0.21 0.049 +0.28
30.040 -0.07 0.023 0.00
29.905 +0.08 0.024 0.00
Relaxed:
P1; a 4.304, b 6.350, c 26.271, α 91.0, β 91.5, γ 90.1
Na 0.698 0.734 0.533
Na 0.724 0.754 0.707
Na 0.752 0.763 0.886
Li 0.783 0.743 0.053
Ga 0.184 0.241 0.454
Ga 0.237 0.259 0.796
Cu 0.296 0.542 0.206
Cu 0.163 0.520 0.355
Cu 0.651 0.553 0.290
Ag 0.289 0.257 0.126
Ag 0.265 0.243 0.967
Ag 0.210 0.234 0.624
I 0.184 0.734 0.444
I 0.784 0.280 0.048
I 0.669 0.268 0.361
I 0.780 0.294 0.210
I 0.167 0.799 0.284
I 0.291 0.788 0.127
I 0.267 0.767 0.973
I 0.698 0.237 0.544
I 0.750 0.264 0.888
I 0.722 0.253 0.704
I 0.238 0.759 0.796
I 0.211 0.743 0.621
Na has 6 I at 3.12–3.20 Å; Li has 6 I at 2.91–3.42 Å; Ga has 6 I at 3.14–3.28 Å; Cu has 4 I at 2.59–2.72 Å; Ag has 6 I at 2.95–3.37 Å.
By those neighbours, the Na polyhedra share corners and edges with one another and form sheets; the Li polyhedra share corners and edges with one another and form sheets; the Ga polyhedra share corners and edges with one another and form sheets; the Cu polyhedra share corners and edges with one another and form chains; the Ag polyhedra share corners and edges with one another and form sheets. All the bonds between cations and anions together form a three-dimensional network.

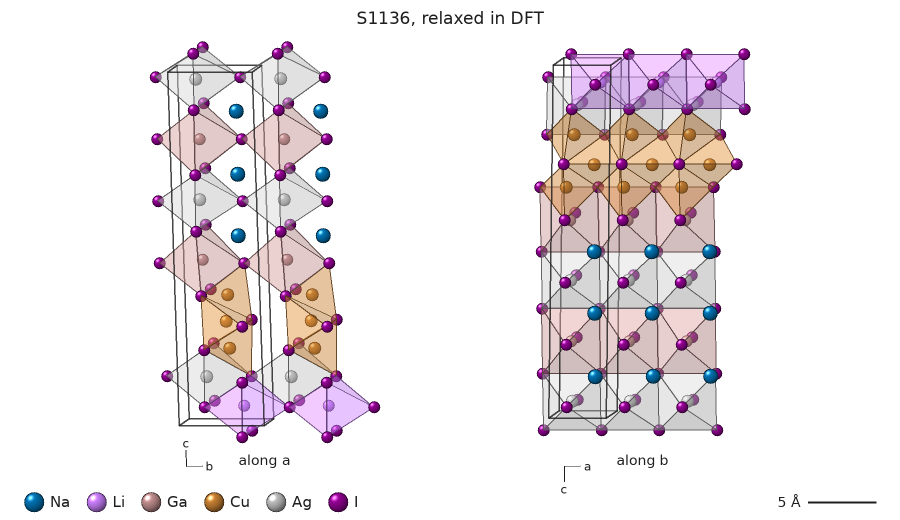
S1136, relaxed in DFT, seen along a (left) and along b (right), with its conventional cell outlined. Polyhedra are drawn round Li, Ga, Cu and Ag, and the bonds of Na are left out.

Volume 29.90 Å³/atom. Energy +5.1 meV/atom above DFT's lowest, where the learned potential had +13.1 above its own lowest of these.
On the final k-mesh, 6×4×1, the largest force is 0.023 eV/Å.
The gap is 1.38 eV, and the smallest direct one 1.85 eV.
The valence top lies at k = (0.167, 0.500, 0.000) in the calculated cell's axes, and is, by the weights at the k-mesh's own edge, 47% I p, 39% Ga s, 8% Ag d and 4% Cu d. Its inverse masses along x, y and z are 1.65, 3.21 and -0.28 per electron mass.
The conduction bottom lies at Y, and is, by the weights at the k-mesh's own edge, 46% Ag s, 14% I d, 13% Cu d, 12% I p and 6% Ga p. Its inverse masses along x, y and z are 2.73, 1.98 and 1.16 per electron mass.
The relaxation and the bands in r²SCAN+rVV10 took 13890 s on 16 CPU cores (Intel(R) Xeon(R) Processor).
In our DFT code, on that code's own k-mesh, r²SCAN without rVV10 gives a gap of 1.63 eV and the hybrid with 18.0% exact exchange 2.71 eV. That share is 1/ε∞, with ε∞ = 5.55 from r²SCAN's linear response for S123, since this one's own ε∞ wasn't calculated. Adding the shift gives 2.46 eV.
The bands nearest the valence top, in eV from it:
Γ: -0.99 -0.89 -0.85 -0.80 -0.61 -0.51 -0.40 -0.23 1.62 2.30 2.51 3.01 3.26 3.34 3.67 3.92
X: -0.89 -0.78 -0.69 -0.54 -0.45 -0.36 -0.24 -0.20 2.21 2.34 2.43 2.55 2.75 3.15 3.39 3.61
Y: -1.37 -1.32 -1.29 -1.21 -1.13 -1.02 -0.82 -0.60 1.38 2.09 2.67 2.84 3.12 3.32 3.56 3.76
Z: -0.99 -0.89 -0.85 -0.80 -0.61 -0.51 -0.41 -0.23 1.68 2.11 2.82 2.88 3.17 3.38 3.67 3.90
R_2: -1.14 -1.10 -0.84 -0.78 -0.66 -0.56 -0.43 -0.24 2.36 2.42 2.48 2.52 2.78 2.96 3.20 3.38
T_2: -1.40 -1.33 -1.30 -1.17 -1.09 -1.02 -0.85 -0.62 1.41 1.98 2.79 2.92 3.25 3.34 3.39 3.61
U_2: -0.89 -0.78 -0.70 -0.54 -0.45 -0.35 -0.25 -0.20 2.21 2.35 2.42 2.57 2.73 3.15 3.40 3.62
V_2: -1.19 -1.07 -0.83 -0.74 -0.67 -0.52 -0.47 -0.23 2.30 2.36 2.49 2.53 2.95 2.96 3.14 3.37
0.5 of the way from Γ to X: -0.88 -0.87 -0.81 -0.74 -0.62 -0.50 -0.40 -0.30 2.04 2.30 2.58 3.01 3.21 3.54 3.68 3.76
0.5 of the way from Y to Γ: -1.22 -1.06 -1.01 -1.00 -0.83 -0.76 -0.61 -0.47 2.05 2.49 2.83 3.24 3.46 3.70 3.79 4.02
0.5 of the way from Γ to Z: -0.99 -0.89 -0.85 -0.80 -0.61 -0.51 -0.40 -0.23 1.65 2.19 2.65 2.98 3.21 3.36 3.69 3.91
0.5 of the way from R_2 to Γ: -1.06 -1.04 -1.00 -0.91 -0.82 -0.68 -0.47 -0.40 2.22 2.72 2.87 3.25 3.43 3.53 3.80 3.88
0.5 of the way from Γ to T_2: -1.17 -1.06 -1.02 -1.00 -0.86 -0.76 -0.60 -0.47 2.07 2.51 2.75 3.27 3.46 3.71 3.81 3.99
0.5 of the way from U_2 to Γ: -0.89 -0.87 -0.81 -0.74 -0.62 -0.50 -0.39 -0.30 2.06 2.25 2.63 2.96 3.26 3.53 3.70 3.77
0.5 of the way from Γ to V_2: -1.15 -1.02 -0.96 -0.88 -0.86 -0.64 -0.54 -0.37 2.20 2.67 2.94 3.29 3.40 3.57 3.66 3.84
The density of states per eV and atom, smeared by 0.1 eV, against the energy in eV from the valence top. An orbital's share counts only what lies in the atoms' spheres. Energies with no states are left out. Columns: total, Cu d, Ga s, Ag d, I p, I d.
-6.4: 0.02 0.00 0.00 0.00 0.00 0.00
-6.2: 0.12 0.00 0.03 0.00 0.02 0.00
-6.0: 0.26 0.00 0.06 0.00 0.05 0.00
-5.8: 0.30 0.00 0.06 0.01 0.06 0.00
-5.6: 0.22 0.00 0.03 0.01 0.05 0.00
-5.4: 0.35 0.01 0.03 0.01 0.09 0.00
-5.2: 0.28 0.01 0.01 0.02 0.08 0.00
-5.0: 0.31 0.01 0.01 0.03 0.09 0.00
-4.8: 0.43 0.01 0.00 0.08 0.12 0.00
-4.6: 0.63 0.02 0.00 0.18 0.16 0.00
-4.4: 1.13 0.04 0.00 0.30 0.30 0.00
-4.2: 1.49 0.05 0.00 0.47 0.37 0.00
-4.0: 1.36 0.07 0.01 0.43 0.33 0.00
-3.8: 1.55 0.10 0.01 0.57 0.33 0.00
-3.6: 1.54 0.08 0.01 0.69 0.28 0.00
-3.4: 1.60 0.11 0.01 0.67 0.31 0.00
-3.2: 1.38 0.12 0.01 0.47 0.32 0.00
-3.0: 1.13 0.09 0.01 0.29 0.32 0.00
-2.8: 1.09 0.08 0.01 0.22 0.36 0.00
-2.6: 1.11 0.14 0.01 0.15 0.38 0.00
-2.4: 1.37 0.29 0.01 0.12 0.46 0.00
-2.2: 1.45 0.38 0.01 0.11 0.47 0.00
-2.0: 1.52 0.56 0.01 0.09 0.42 0.00
-1.8: 1.33 0.69 0.01 0.07 0.26 0.00
-1.6: 1.21 0.64 0.01 0.08 0.22 0.00
-1.4: 1.06 0.52 0.01 0.09 0.21 0.00
-1.2: 0.99 0.49 0.02 0.07 0.20 0.00
-1.0: 0.98 0.47 0.02 0.07 0.21 0.00
-0.8: 0.85 0.37 0.03 0.05 0.20 0.00
-0.6: 0.57 0.24 0.02 0.03 0.15 0.00
-0.4: 0.44 0.16 0.03 0.02 0.13 0.00
-0.2: 0.20 0.04 0.03 0.01 0.07 0.00
0.0: 0.04 0.00 0.01 0.00 0.01 0.00
1.4: 0.01 0.00 0.00 0.00 0.00 0.00
1.6: 0.02 0.00 0.00 0.00 0.00 0.00
1.8: 0.04 0.00 0.00 0.00 0.00 0.00
2.0: 0.11 0.00 0.00 0.00 0.01 0.00
2.2: 0.24 0.00 0.00 0.00 0.02 0.01
2.4: 0.36 0.00 0.00 0.00 0.02 0.01
2.6: 0.24 0.00 0.00 0.00 0.02 0.01
2.8: 0.31 0.01 0.00 0.00 0.03 0.01
3.0: 0.37 0.01 0.00 0.00 0.04 0.01
3.2: 0.36 0.01 0.00 0.00 0.04 0.02
3.4: 0.37 0.01 0.00 0.00 0.04 0.02
3.6: 0.48 0.01 0.00 0.00 0.05 0.02
3.8: 0.55 0.01 0.00 0.00 0.06 0.03
4.0: 0.57 0.01 0.01 0.00 0.06 0.03
4.2: 0.49 0.01 0.00 0.00 0.04 0.03
4.4: 0.58 0.01 0.00 0.00 0.05 0.04
4.6: 0.68 0.01 0.00 0.00 0.06 0.04
4.8: 0.65 0.01 0.00 0.00 0.05 0.05
5.0: 0.64 0.01 0.00 0.00 0.05 0.05
5.2: 0.68 0.01 0.00 0.00 0.06 0.05
5.4: 0.68 0.01 0.00 0.01 0.05 0.06
5.6: 0.72 0.01 0.00 0.01 0.05 0.07
5.8: 0.73 0.01 0.00 0.01 0.05 0.07

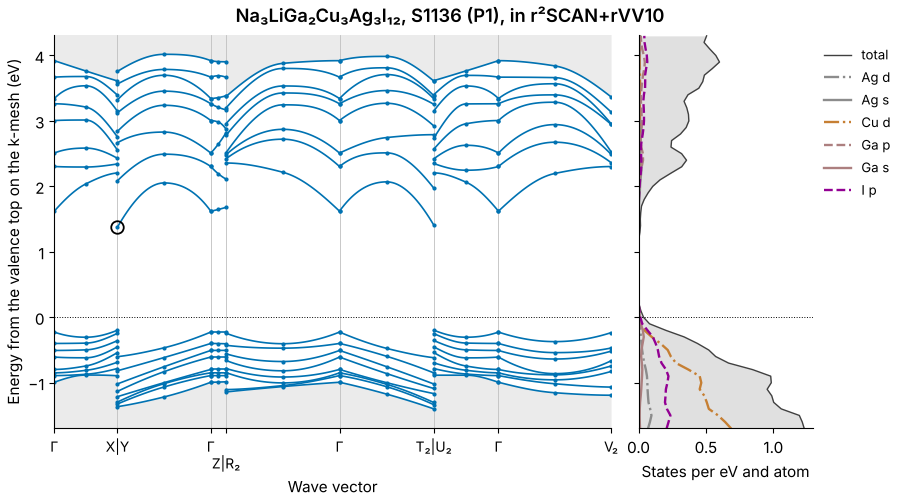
Bands and density of states of S1136, in its cell of 24 atoms. The gap is 1.38 eV and indirect. The valence top lies at k = (0.17, 0.50, 0.00) in the calculated cell's axes with most weight on I p, and the conduction bottom at Y with most on Ag s. Dots are calculated levels and lines join them in order of energy; only 16 bands round the valence top were kept, and any others lie in the grey areas. A ring marks the conduction bottom.

S115, an ordered state, has 24 atoms in the cell that was calculated.
Its relaxation, from the learned potential's structure, with the volume in Å³/atom, the pressure in GPa, the largest force in eV/Å and the energy in meV/atom above the last step's:
29.977 +0.21 0.261 +2.62
29.381 +0.77 0.265 +3.61
29.995 +0.04 0.090 +0.17
29.968 +0.06 0.039 0.00
Relaxed:
P1; a 4.366, b 6.292, c 26.234, α 93.7, β 90.1, γ 90.0
Na 0.423 0.298 0.955
Na 0.425 0.340 0.133
Na 0.925 0.818 0.041
Li 0.928 0.851 0.208
Ga 0.427 0.341 0.315
Ga 0.929 0.677 0.361
Cu 0.923 0.493 0.792
Cu 0.922 0.461 0.636
Cu 0.422 0.981 0.710
Ag 0.422 0.909 0.543
Ag 0.924 0.787 0.872
Ag 0.427 0.221 0.469
I 0.923 0.215 0.553
I 0.424 0.794 0.952
I 0.422 0.692 0.634
I 0.423 0.729 0.786
I 0.922 0.213 0.712
I 0.923 0.259 0.870
I 0.924 0.318 0.043
I 0.428 0.665 0.451
I 0.425 0.839 0.128
I 0.428 0.887 0.281
I 0.926 0.368 0.221
I 0.928 0.135 0.395
Na has 6 I at 3.12–3.21 Å; Li has 6 I at 2.89–3.25 Å; Ga has 5 I at 2.94–3.37 Å; Cu has 4 I at 2.58–2.66 Å; Ag has 4 to 6 I at 2.79–3.32 Å.
By those neighbours, the Na polyhedra share corners and edges with one another and form sheets; the Li polyhedra share corners and edges with one another and form sheets; the Ga polyhedra share edges with one another and form chains; the Cu polyhedra share corners with one another and form sheets; the Ag polyhedra share corners and edges with one another and form sheets. All the bonds between cations and anions together form a three-dimensional network.

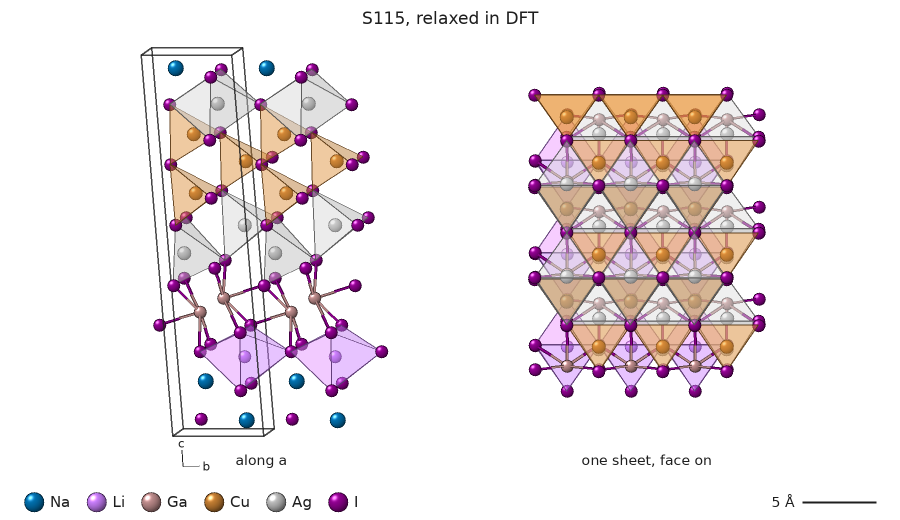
S115, relaxed in DFT, seen along a (left) and as one sheet, face on (right), with its conventional cell outlined. Polyhedra are drawn round Li, Cu and Ag, and the bonds of Na are left out.

Volume 29.97 Å³/atom. Energy +1.6 meV/atom above DFT's lowest, where the learned potential had +2.9 above its own lowest of these.
On the final k-mesh, 5×4×1, the largest force is 0.066 eV/Å.
The gap is 1.54 eV, and direct to within rounding.
The valence top lies at Γ, and is, by the weights at the k-mesh's own edge, 67% Cu d and 29% I p. Its inverse masses along x, y and z are 3.85, 1.06 and 0.00 per electron mass.
The conduction bottom lies at Z, and is, by the weights at the k-mesh's own edge, 28% I s, 21% Cu s, 19% Ag s, 16% I p and 5% Cu d. Its inverse masses along x, y and z are 4.90, 3.00 and 0.22 per electron mass.
The relaxation and the bands in r²SCAN+rVV10 took 4281 s on 16 CPU cores (AMD EPYC).
In our DFT code, on that code's own k-mesh, r²SCAN without rVV10 gives a gap of 1.57 eV and the hybrid with 18.0% exact exchange 2.95 eV. That share is 1/ε∞, with ε∞ = 5.55 from r²SCAN's linear response for S123, since this one's own ε∞ wasn't calculated. Adding the shift gives 2.91 eV.
The bands nearest the valence top, in eV from it:
Γ: -1.06 -0.90 -0.82 -0.82 -0.42 -0.23 -0.10 0.00 1.54 1.96 2.68 2.83 2.84 3.17 3.23 3.51
X: -0.79 -0.72 -0.69 -0.61 -0.57 -0.54 -0.52 -0.49 2.04 2.41 2.55 2.59 3.04 3.15 3.21 3.25
Y: -1.41 -1.38 -1.30 -1.22 -1.18 -1.09 -0.71 -0.64 1.89 2.24 2.35 2.41 3.09 3.30 3.46 3.61
Z: -1.08 -0.89 -0.82 -0.81 -0.42 -0.23 -0.10 0.00 1.54 1.95 2.71 2.83 2.86 3.13 3.21 3.50
R_2: -1.18 -1.12 -0.91 -0.90 -0.76 -0.73 -0.71 -0.62 1.94 2.02 2.72 3.06 3.25 3.25 3.39 3.53
T_2: -1.41 -1.38 -1.30 -1.22 -1.18 -1.09 -0.71 -0.64 1.89 2.24 2.36 2.42 3.10 3.33 3.47 3.60
U_2: -0.79 -0.72 -0.68 -0.61 -0.57 -0.54 -0.52 -0.49 2.04 2.41 2.54 2.59 3.03 3.14 3.21 3.26
V_2: -1.18 -1.13 -0.91 -0.89 -0.76 -0.72 -0.71 -0.62 1.93 2.01 2.73 3.11 3.19 3.24 3.39 3.53
0.5 of the way from Γ to X: -0.96 -0.86 -0.80 -0.73 -0.47 -0.35 -0.24 -0.22 2.10 2.18 2.50 2.59 2.87 3.04 3.30 3.41
0.5 of the way from Y to Γ: -1.22 -1.11 -1.07 -1.03 -0.99 -0.83 -0.59 -0.31 2.19 2.39 2.58 3.07 3.28 3.55 3.73 3.82
0.5 of the way from Γ to Z: -1.07 -0.90 -0.82 -0.82 -0.42 -0.23 -0.10 0.00 1.54 1.96 2.69 2.83 2.85 3.15 3.22 3.51
0.5 of the way from R_2 to Γ: -1.13 -1.07 -1.01 -0.94 -0.90 -0.84 -0.44 -0.39 2.04 2.48 2.67 2.94 3.30 3.61 3.77 3.84
0.5 of the way from Γ to T_2: -1.22 -1.11 -1.07 -1.03 -0.99 -0.83 -0.59 -0.31 2.19 2.39 2.58 3.07 3.28 3.56 3.71 3.81
0.5 of the way from U_2 to Γ: -0.96 -0.86 -0.80 -0.73 -0.47 -0.35 -0.24 -0.22 2.09 2.18 2.50 2.59 2.88 3.03 3.31 3.40
0.5 of the way from Γ to V_2: -1.13 -1.07 -1.01 -0.94 -0.91 -0.84 -0.44 -0.39 2.03 2.48 2.67 2.94 3.31 3.61 3.75 3.83
The density of states per eV and atom, smeared by 0.1 eV, against the energy in eV from the valence top. An orbital's share counts only what lies in the atoms' spheres. Energies with no states are left out. Columns: total, Cu s, Cu d, Ag d, I p, I d.
-7.0: 0.01 0.00 0.00 0.00 0.00 0.00
-6.8: 0.04 0.00 0.00 0.00 0.00 0.00
-6.6: 0.08 0.00 0.00 0.00 0.01 0.00
-6.4: 0.09 0.00 0.00 0.00 0.01 0.00
-6.2: 0.07 0.00 0.00 0.00 0.01 0.00
-6.0: 0.09 0.00 0.00 0.00 0.01 0.00
-5.8: 0.10 0.00 0.00 0.00 0.02 0.00
-5.6: 0.26 0.02 0.00 0.02 0.07 0.00
-5.4: 0.69 0.05 0.01 0.07 0.19 0.00
-5.2: 0.70 0.04 0.01 0.11 0.19 0.00
-5.0: 0.43 0.01 0.01 0.15 0.10 0.00
-4.8: 0.53 0.01 0.01 0.21 0.12 0.00
-4.6: 1.00 0.01 0.03 0.33 0.24 0.00
-4.4: 1.19 0.01 0.04 0.39 0.28 0.00
-4.2: 1.16 0.01 0.04 0.43 0.26 0.00
-4.0: 1.29 0.00 0.06 0.49 0.29 0.00
-3.8: 1.63 0.00 0.10 0.57 0.38 0.00
-3.6: 1.68 0.00 0.10 0.64 0.37 0.00
-3.4: 1.55 0.00 0.12 0.59 0.34 0.00
-3.2: 0.98 0.00 0.07 0.26 0.27 0.00
-3.0: 0.78 0.00 0.05 0.14 0.25 0.00
-2.8: 0.87 0.00 0.05 0.12 0.31 0.00
-2.6: 1.03 0.00 0.06 0.10 0.41 0.00
-2.4: 1.13 0.00 0.08 0.12 0.45 0.00
-2.2: 1.16 0.00 0.12 0.11 0.46 0.00
-2.0: 1.05 0.00 0.18 0.11 0.38 0.00
-1.8: 1.39 0.00 0.64 0.09 0.31 0.00
-1.6: 1.92 0.00 1.24 0.06 0.26 0.01
-1.4: 1.45 0.00 0.81 0.07 0.25 0.00
-1.2: 1.13 0.00 0.57 0.06 0.22 0.00
-1.0: 0.96 0.00 0.48 0.05 0.19 0.00
-0.8: 0.81 0.00 0.37 0.04 0.18 0.00
-0.6: 0.51 0.00 0.25 0.02 0.11 0.00
-0.4: 0.36 0.00 0.19 0.01 0.08 0.00
-0.2: 0.19 0.00 0.10 0.01 0.04 0.00
0.0: 0.03 0.00 0.02 0.00 0.01 0.00
1.4: 0.01 0.00 0.00 0.00 0.00 0.00
1.6: 0.01 0.00 0.00 0.00 0.00 0.00
1.8: 0.03 0.00 0.00 0.00 0.00 0.00
2.0: 0.30 0.00 0.00 0.00 0.03 0.01
2.2: 0.27 0.00 0.00 0.00 0.03 0.01
2.4: 0.33 0.00 0.01 0.00 0.03 0.01
2.6: 0.34 0.01 0.00 0.00 0.03 0.01
2.8: 0.22 0.00 0.00 0.00 0.02 0.01
3.0: 0.19 0.01 0.00 0.00 0.02 0.01
3.2: 0.39 0.02 0.00 0.00 0.03 0.02
3.4: 0.53 0.03 0.01 0.01 0.05 0.02
3.6: 0.44 0.03 0.01 0.00 0.04 0.02
3.8: 0.46 0.04 0.01 0.00 0.04 0.03
4.0: 0.44 0.04 0.01 0.00 0.04 0.03
4.2: 0.51 0.03 0.01 0.00 0.04 0.03
4.4: 0.55 0.02 0.01 0.00 0.04 0.04
4.6: 0.65 0.02 0.01 0.00 0.04 0.05
4.8: 0.65 0.01 0.01 0.00 0.04 0.05
5.0: 0.75 0.01 0.01 0.01 0.05 0.06
5.2: 0.71 0.01 0.01 0.01 0.05 0.06
5.4: 0.67 0.01 0.01 0.01 0.05 0.06
5.6: 0.73 0.01 0.01 0.01 0.05 0.07
5.8: 0.81 0.00 0.01 0.01 0.05 0.08

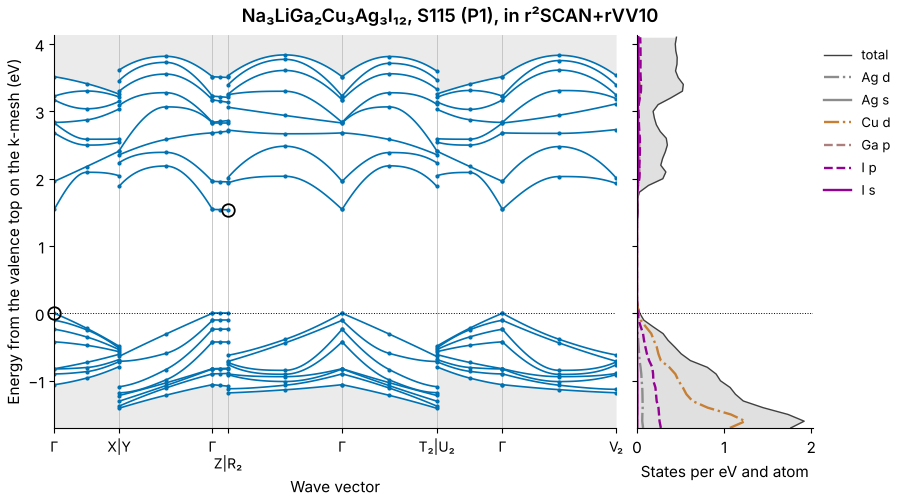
Bands and density of states of S115, in its cell of 24 atoms. The gap is 1.54 eV and direct to within 0.005 eV. The valence top lies at Γ with most weight on Cu d, and the conduction bottom at Z with most on I s. Dots are calculated levels and lines join them in order of energy; only 16 bands round the valence top were kept, and any others lie in the grey areas. Rings mark the band edges.

S119, an ordered state, has 24 atoms in the cell that was calculated.
Its relaxation, from the learned potential's structure, with the volume in Å³/atom, the pressure in GPa, the largest force in eV/Å and the energy in meV/atom above the last step's:
30.238 +0.15 0.205 +2.84
29.637 +0.63 0.202 +3.23
30.192 +0.03 0.102 +0.86
30.099 +0.11 0.085 +0.41
30.180 -0.01 0.041 +0.20
30.187 +0.17 0.016 +0.06
30.443 -0.21 0.082 +0.45
30.287 -0.09 0.009 +0.03
30.271 +0.39 0.020 -0.01
30.321 +0.07 0.025 +0.03
30.301 +0.18 0.033 +0.02
30.367 -0.16 0.101 +0.50
30.311 -0.12 0.022 +0.02
30.300 -0.07 0.018 0.00
Relaxed:
P1; a 4.374, b 6.305, c 26.412, α 87.5, β 87.7, γ 89.9
Na 0.547 0.286 0.047
Na 0.591 0.319 0.871
Na 0.068 0.802 0.966
Li 0.107 0.797 0.803
Ga 0.629 0.304 0.679
Ga 0.150 0.653 0.658
Cu 0.003 0.438 0.227
Cu 0.977 0.410 0.381
Cu 0.481 0.927 0.306
Ag 0.179 0.684 0.481
Ag 0.521 0.951 0.148
Ag 0.427 0.259 0.517
I 0.951 0.129 0.456
I 0.547 0.778 0.051
I 0.474 0.642 0.382
I 0.501 0.668 0.231
I 0.982 0.159 0.303
I 0.023 0.250 0.141
I 0.069 0.302 0.961
I 0.667 0.639 0.552
I 0.589 0.819 0.877
I 0.628 0.866 0.725
I 0.113 0.350 0.785
I 0.149 0.104 0.612
Na has 6 I at 3.10–3.30 Å; Li has 5 I at 2.88–3.02 Å; Ga has 4 or 5 I at 2.97–3.57 Å (uncounted ones from 3.60); Cu has 4 I at 2.60–2.66 Å; Ag has 4 I at 2.77–3.03 Å.
By those neighbours, the Na polyhedra share corners and edges with one another and form sheets; the Li polyhedra share edges with one another and form chains; the Ga polyhedra share corners and edges with one another and form chains; the Cu polyhedra share corners with one another and form sheets; the Ag polyhedra share corners with one another and form chains and sheets. All the bonds between cations and anions together form a three-dimensional network.

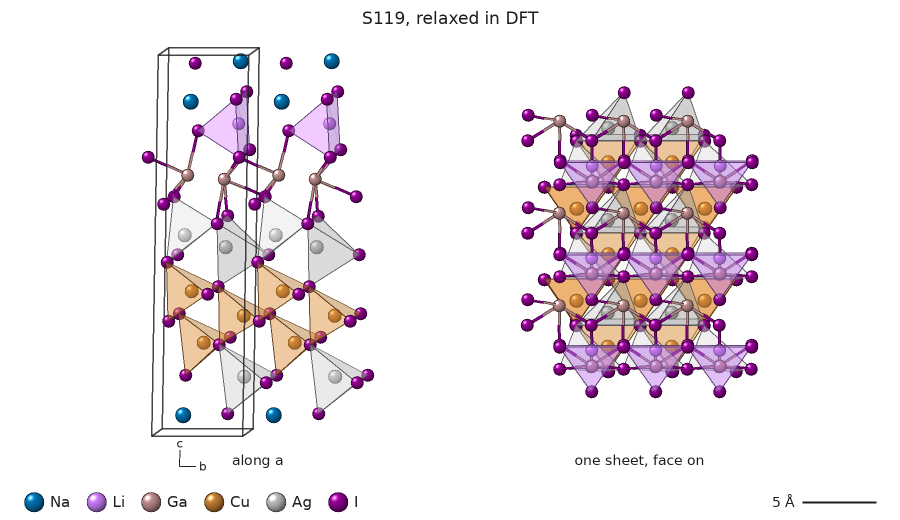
S119, relaxed in DFT, seen along a (left) and as one sheet, face on (right), with its conventional cell outlined. Polyhedra are drawn round Li, Cu and Ag, and the bonds of Na are left out.

Volume 30.30 Å³/atom. Energy +5.5 meV/atom above DFT's lowest, where the learned potential had +2.9 above its own lowest of these.
On the final k-mesh, 5×4×1, the largest force is 0.045 eV/Å.
The gap is 1.59 eV, and direct to within rounding.
The valence top lies at Γ, and is, by the weights at the k-mesh's own edge, 68% Cu d and 29% I p. Its inverse masses along x, y and z are 3.58, 1.11 and 0.00 per electron mass.
The conduction bottom lies at Z, and is, by the weights at the k-mesh's own edge, 30% I s, 18% I p, 17% Cu s, 15% Ag s and 8% Ga p. Its inverse masses along x, y and z are 3.94, 2.61 and 1.19 per electron mass.
The relaxation and the bands in r²SCAN+rVV10 took 12778 s on 16 CPU cores (AMD EPYC).
In our DFT code, on that code's own k-mesh, r²SCAN without rVV10 gives a gap of 1.66 eV and the hybrid with 18.0% exact exchange 3.00 eV. That share is 1/ε∞, with ε∞ = 5.55 from r²SCAN's linear response for S123, since this one's own ε∞ wasn't calculated. Adding the shift gives 2.93 eV.
The bands nearest the valence top, in eV from it:
Γ: -1.00 -0.86 -0.83 -0.61 -0.38 -0.26 -0.10 0.00 1.62 2.15 2.49 2.75 2.79 3.06 3.16 3.46
X: -0.85 -0.81 -0.70 -0.66 -0.60 -0.53 -0.52 -0.47 1.90 2.09 2.45 2.68 2.86 3.04 3.27 3.29
Y: -1.39 -1.31 -1.26 -1.17 -1.17 -1.10 -0.75 -0.66 1.94 2.15 2.26 2.72 3.11 3.14 3.25 3.50
Z: -1.01 -0.86 -0.83 -0.61 -0.37 -0.26 -0.10 0.00 1.59 2.25 2.48 2.67 2.74 3.06 3.23 3.47
R: -1.25 -1.17 -1.11 -0.93 -0.87 -0.74 -0.67 -0.66 1.77 1.99 2.36 3.02 3.25 3.33 3.43 3.71
T: -1.39 -1.31 -1.26 -1.17 -1.17 -1.10 -0.75 -0.66 1.94 2.15 2.26 2.71 3.12 3.16 3.26 3.49
U: -0.85 -0.81 -0.70 -0.66 -0.60 -0.53 -0.52 -0.47 1.90 2.09 2.45 2.68 2.87 3.04 3.26 3.29
V: -1.25 -1.17 -1.11 -0.94 -0.87 -0.74 -0.67 -0.66 1.77 1.99 2.36 3.04 3.26 3.32 3.40 3.75
0.5 of the way from Γ to X: -0.92 -0.86 -0.80 -0.73 -0.46 -0.34 -0.26 -0.22 1.99 2.26 2.50 2.66 2.73 3.00 3.14 3.31
0.5 of the way from Y to Γ: -1.17 -1.15 -1.05 -0.97 -0.94 -0.82 -0.59 -0.34 1.97 2.48 2.80 3.01 3.24 3.30 3.60 3.68
0.5 of the way from Γ to Z: -1.00 -0.86 -0.83 -0.61 -0.38 -0.26 -0.10 0.00 1.60 2.20 2.48 2.72 2.75 3.06 3.20 3.46
0.5 of the way from R to Γ: -1.12 -1.02 -0.98 -0.95 -0.91 -0.79 -0.47 -0.40 1.81 2.34 2.63 3.04 3.29 3.62 3.69 3.77
0.5 of the way from Γ to T: -1.17 -1.15 -1.05 -0.97 -0.94 -0.82 -0.59 -0.34 1.97 2.48 2.80 3.01 3.24 3.30 3.61 3.68
0.5 of the way from U to Γ: -0.92 -0.86 -0.80 -0.73 -0.46 -0.34 -0.26 -0.22 1.99 2.26 2.50 2.66 2.73 3.00 3.14 3.29
0.5 of the way from Γ to V: -1.12 -1.02 -0.98 -0.94 -0.91 -0.79 -0.47 -0.40 1.81 2.34 2.63 3.04 3.28 3.62 3.69 3.77
The density of states per eV and atom, smeared by 0.1 eV, against the energy in eV from the valence top. An orbital's share counts only what lies in the atoms' spheres. Energies with no states are left out. Columns: total, Cu d, Ag d, I p, I d.
-7.0: 0.03 0.00 0.00 0.00 0.00
-6.8: 0.08 0.00 0.00 0.01 0.00
-6.6: 0.08 0.00 0.00 0.01 0.00
-6.4: 0.09 0.00 0.00 0.01 0.00
-6.2: 0.09 0.00 0.00 0.01 0.00
-6.0: 0.05 0.00 0.00 0.01 0.00
-5.8: 0.12 0.00 0.00 0.02 0.00
-5.6: 0.19 0.00 0.01 0.05 0.00
-5.4: 0.62 0.01 0.05 0.18 0.00
-5.2: 0.60 0.01 0.08 0.18 0.00
-5.0: 0.52 0.01 0.12 0.14 0.00
-4.8: 0.82 0.01 0.28 0.19 0.00
-4.6: 1.00 0.02 0.38 0.22 0.00
-4.4: 1.27 0.03 0.53 0.27 0.00
-4.2: 1.30 0.04 0.51 0.28 0.00
-4.0: 1.32 0.07 0.48 0.30 0.00
-3.8: 1.56 0.09 0.52 0.38 0.00
-3.6: 1.66 0.10 0.64 0.37 0.00
-3.4: 1.42 0.11 0.45 0.36 0.00
-3.2: 0.81 0.05 0.17 0.25 0.00
-3.0: 0.77 0.04 0.13 0.26 0.00
-2.8: 0.79 0.04 0.12 0.28 0.00
-2.6: 0.92 0.04 0.12 0.35 0.00
-2.4: 1.04 0.06 0.14 0.40 0.00
-2.2: 1.13 0.10 0.15 0.44 0.00
-2.0: 1.45 0.18 0.16 0.56 0.00
-1.8: 1.33 0.45 0.08 0.39 0.00
-1.6: 1.83 1.23 0.05 0.22 0.01
-1.4: 1.54 0.93 0.06 0.23 0.00
-1.2: 1.15 0.65 0.06 0.19 0.00
-1.0: 0.88 0.49 0.04 0.14 0.00
-0.8: 0.81 0.43 0.03 0.15 0.00
-0.6: 0.51 0.29 0.02 0.10 0.00
-0.4: 0.35 0.20 0.01 0.07 0.00
-0.2: 0.18 0.10 0.00 0.04 0.00
0.0: 0.03 0.02 0.00 0.01 0.00
1.6: 0.03 0.00 0.00 0.00 0.00
1.8: 0.19 0.00 0.00 0.02 0.00
2.0: 0.31 0.00 0.00 0.03 0.01
2.2: 0.18 0.00 0.00 0.02 0.00
2.4: 0.22 0.00 0.00 0.02 0.01
2.6: 0.25 0.00 0.00 0.03 0.01
2.8: 0.25 0.00 0.00 0.02 0.01
3.0: 0.33 0.00 0.00 0.03 0.01
3.2: 0.50 0.01 0.00 0.05 0.02
3.4: 0.50 0.01 0.00 0.04 0.02
3.6: 0.54 0.01 0.00 0.05 0.03
3.8: 0.53 0.01 0.00 0.05 0.03
4.0: 0.47 0.01 0.00 0.04 0.03
4.2: 0.41 0.01 0.00 0.03 0.03
4.4: 0.60 0.01 0.00 0.04 0.04
4.6: 0.60 0.01 0.00 0.04 0.04
4.8: 0.72 0.01 0.00 0.05 0.05
5.0: 0.69 0.01 0.01 0.05 0.05
5.2: 0.72 0.01 0.01 0.06 0.06
5.4: 0.68 0.01 0.01 0.05 0.06
5.6: 0.67 0.01 0.01 0.05 0.06
5.8: 0.74 0.01 0.01 0.05 0.07

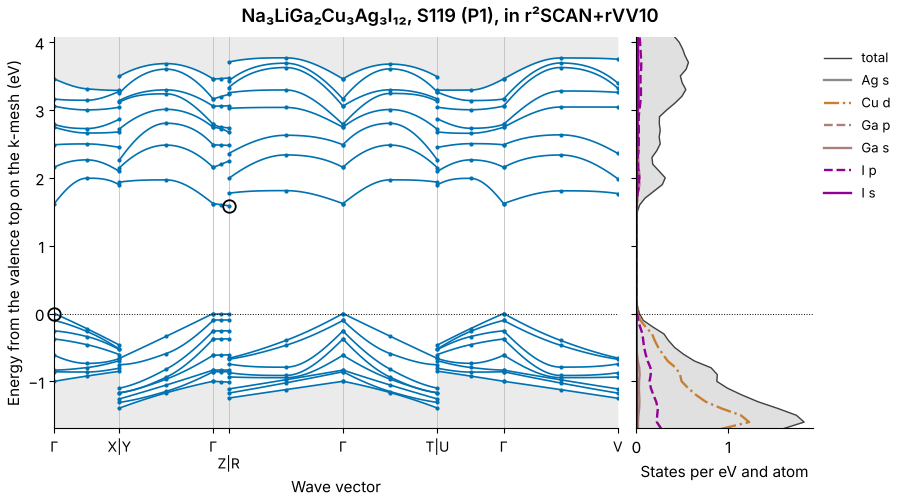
Bands and density of states of S119, in its cell of 24 atoms. The gap is 1.59 eV and direct to within 0.005 eV. The valence top lies at Γ with most weight on Cu d, and the conduction bottom at Z with most on I s. Dots are calculated levels and lines join them in order of energy; only 16 bands round the valence top were kept, and any others lie in the grey areas. Rings mark the band edges.

S123, an ordered state, has 48 atoms in the cell that was calculated.
Its relaxation, from the learned potential's structure, with the volume in Å³/atom, the pressure in GPa, the largest force in eV/Å and the energy in meV/atom above the last step's:
29.902 +0.12 0.179 +2.58
29.308 +0.67 0.182 +3.37
29.910 +0.02 0.090 +0.85
29.805 +0.08 0.050 +0.17
29.834 +0.02 0.036 0.00
Relaxed:
P1; a 6.273, b 8.703, c 26.272, α 90.0, β 93.3, γ 90.0
Na 0.727 0.004 0.295
Na 0.682 0.002 0.117
Na 0.208 0.754 0.216
Na 0.727 0.504 0.295
Na 0.682 0.504 0.117
Na 0.207 0.254 0.216
Li 0.224 0.758 0.386
Li 0.220 0.258 0.386
Ga 0.723 0.002 0.920
Ga 0.393 0.752 0.905
Ga 0.723 0.503 0.920
Ga 0.394 0.252 0.908
Cu 0.590 0.753 0.787
Cu 0.548 0.753 0.620
Cu 0.043 0.003 0.539
Cu 0.592 0.253 0.787
Cu 0.549 0.253 0.620
Cu 0.042 0.503 0.539
Ag 0.088 0.003 0.709
Ag 0.743 0.003 0.461
Ag 0.209 0.753 0.050
Ag 0.088 0.503 0.709
Ag 0.743 0.504 0.461
Ag 0.130 0.253 0.049
I 0.809 0.753 0.547
I 0.149 0.003 0.970
I 0.321 0.003 0.619
I 0.372 0.003 0.796
I 0.795 0.753 0.703
I 0.908 0.753 0.855
I 0.672 0.753 0.030
I 0.273 0.007 0.460
I 0.185 0.003 0.127
I 0.230 0.004 0.303
I 0.705 0.753 0.208
I 0.751 0.754 0.383
I 0.809 0.253 0.546
I 0.149 0.503 0.970
I 0.321 0.503 0.619
I 0.372 0.503 0.796
I 0.795 0.253 0.703
I 0.908 0.253 0.856
I 0.656 0.253 0.031
I 0.273 0.507 0.461
I 0.185 0.503 0.127
I 0.229 0.504 0.303
I 0.706 0.254 0.208
I 0.751 0.254 0.383
Na has 6 I at 3.13–3.24 Å; Li has 6 I at 2.92–3.34 Å; Ga has 3 or 7 I at 2.91–3.66 Å (uncounted ones from 3.65); Cu has 4 I at 2.59–2.64 Å; Ag has 4 or 6 I at 2.82–3.38 Å.
By those neighbours, the Na polyhedra share corners and edges with one another and form sheets; the Li polyhedra share corners and edges with one another and form sheets; the Ga polyhedra share corners and edges with one another and form sheets; the Cu polyhedra share corners with one another and form sheets; the Ag polyhedra share corners and edges with one another and form chains and sheets. All the bonds between cations and anions together form a three-dimensional network.

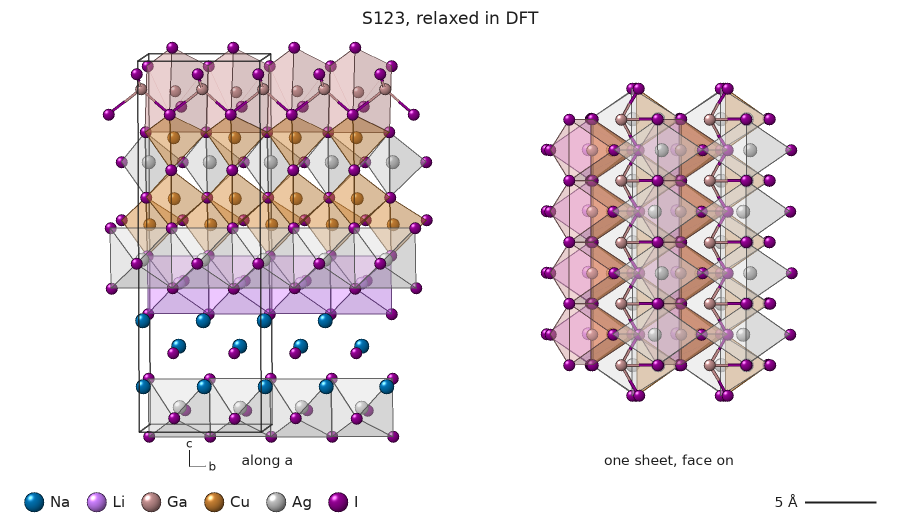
S123, relaxed in DFT, seen along a (left) and as one sheet, face on (right), with its conventional cell outlined. Polyhedra are drawn round Li, Ga, Cu and Ag where four to nine neighbours enclose it, and the bonds of Na are left out.

Volume 29.83 Å³/atom. Energy 0.0 meV/atom above DFT's lowest, where the learned potential had +2.9 above its own lowest of these.
On the final k-mesh, 4×3×1, the largest force is 0.044 eV/Å.
The gap is 1.62 eV, and the smallest direct one 1.67 eV.
The valence top lies at k = (0.000, 0.000, 0.000) in the calculated cell's axes, and is, by the weights at the k-mesh's own edge, 61% Cu d, 32% I p and 5% Ag d. Its inverse masses along x, y and z are 0.93, 3.56 and 0.00 per electron mass.
The conduction bottom lies at k = (0.250, 0.333, 0.000) in the calculated cell's axes, and is, by the weights at the k-mesh's own edge, 45% Ga p, 26% I p, 7% I s, 6% I d and 4% Ga s. Its inverse masses along x, y and z are 0.95, 1.74 and 0.03 per electron mass.
The relaxation and the bands in r²SCAN+rVV10 took 6901 s on 16 CPU cores (AMD EPYC).
In our DFT code, on that code's own k-mesh, r²SCAN without rVV10 gives a gap of 1.65 eV and the hybrid with 18.0% exact exchange 2.85 eV. That share is 1/ε∞, with ε∞ = 5.55 from r²SCAN's linear response for this state. Adding the shift gives 2.81 eV.
The bands nearest the valence top, in eV from it:
Γ: -0.92 -0.72 -0.62 -0.39 -0.30 -0.22 -0.06 0.00 1.67 1.69 1.81 1.99 2.12 2.14 2.16 2.28
X: -0.93 -0.72 -0.62 -0.39 -0.30 -0.22 -0.06 0.00 1.62 1.69 1.88 1.99 2.12 2.14 2.16 2.28
Y: -0.89 -0.88 -0.82 -0.82 -0.57 -0.57 -0.32 -0.32 1.77 1.81 2.47 2.51 2.51 2.55 2.67 2.67
Z: -0.66 -0.63 -0.60 -0.58 -0.52 -0.47 -0.45 -0.44 1.68 1.73 1.80 1.84 2.53 2.65 2.71 2.78
R_2: -0.76 -0.75 -0.64 -0.64 -0.55 -0.55 -0.49 -0.48 1.75 1.76 2.06 2.10 3.02 3.04 3.31 3.33
T_2: -0.76 -0.75 -0.64 -0.64 -0.55 -0.55 -0.49 -0.48 1.75 1.76 2.06 2.10 3.02 3.04 3.32 3.34
U_2: -0.66 -0.63 -0.60 -0.58 -0.52 -0.47 -0.45 -0.45 1.69 1.73 1.80 1.85 2.52 2.66 2.71 2.78
V_2: -0.89 -0.88 -0.82 -0.82 -0.57 -0.57 -0.32 -0.32 1.78 1.81 2.46 2.50 2.52 2.56 2.67 2.67
0.2 of the way from Γ to X: -0.92 -0.72 -0.62 -0.39 -0.30 -0.22 -0.06 0.00 1.67 1.69 1.82 1.99 2.12 2.14 2.16 2.28
0.4 of the way from Γ to X: -0.92 -0.72 -0.62 -0.39 -0.30 -0.22 -0.06 0.00 1.65 1.69 1.84 1.99 2.12 2.14 2.16 2.28
0.6 of the way from Γ to X: -0.92 -0.72 -0.62 -0.39 -0.30 -0.22 -0.06 0.00 1.64 1.69 1.86 1.99 2.12 2.14 2.16 2.28
0.8 of the way from Γ to X: -0.92 -0.72 -0.62 -0.39 -0.30 -0.22 -0.06 0.00 1.63 1.69 1.88 1.99 2.12 2.14 2.16 2.28
0.2 of the way from Y to Γ: -0.92 -0.84 -0.74 -0.73 -0.66 -0.41 -0.38 -0.27 1.77 1.84 2.26 2.41 2.47 2.49 2.70 2.79
0.4 of the way from Y to Γ: -0.94 -0.87 -0.66 -0.59 -0.46 -0.44 -0.27 -0.23 1.82 1.86 2.08 2.25 2.26 2.28 2.52 2.77
0.6 of the way from Y to Γ: -0.94 -0.85 -0.52 -0.49 -0.47 -0.28 -0.20 -0.15 1.80 1.91 2.02 2.04 2.06 2.12 2.35 2.52
0.8 of the way from Y to Γ: -0.94 -0.76 -0.59 -0.41 -0.35 -0.23 -0.08 -0.07 1.72 1.76 1.88 2.02 2.07 2.10 2.23 2.34
0.2 of the way from Γ to Z: -0.90 -0.72 -0.62 -0.44 -0.32 -0.20 -0.11 -0.04 1.69 1.75 1.86 2.06 2.13 2.19 2.21 2.23
0.4 of the way from Γ to Z: -0.80 -0.71 -0.61 -0.54 -0.37 -0.27 -0.18 -0.13 1.70 1.91 2.05 2.06 2.09 2.29 2.35 2.37
0.6 of the way from Γ to Z: -0.73 -0.69 -0.63 -0.61 -0.44 -0.39 -0.26 -0.25 1.71 1.93 1.98 2.06 2.33 2.39 2.57 2.65
0.8 of the way from Γ to Z: -0.71 -0.65 -0.62 -0.59 -0.50 -0.46 -0.39 -0.36 1.70 1.83 1.87 1.89 2.47 2.56 2.70 2.81
0.2 of the way from R_2 to Γ: -0.77 -0.76 -0.72 -0.69 -0.54 -0.50 -0.42 -0.39 1.65 1.73 2.04 2.18 2.94 2.96 3.15 3.16
0.4 of the way from R_2 to Γ: -0.80 -0.75 -0.70 -0.64 -0.59 -0.52 -0.30 -0.26 1.60 1.69 2.04 2.31 2.71 2.73 2.76 2.79
0.6 of the way from R_2 to Γ: -0.82 -0.81 -0.62 -0.55 -0.48 -0.46 -0.22 -0.14 1.71 1.78 2.08 2.14 2.30 2.38 2.47 2.61
0.8 of the way from R_2 to Γ: -0.90 -0.76 -0.59 -0.46 -0.36 -0.21 -0.17 -0.06 1.71 1.81 1.94 2.08 2.09 2.12 2.25 2.35
0.2 of the way from Γ to T_2: -0.90 -0.76 -0.59 -0.46 -0.36 -0.22 -0.17 -0.06 1.71 1.82 1.93 2.08 2.09 2.12 2.25 2.35
0.4 of the way from Γ to T_2: -0.82 -0.81 -0.62 -0.54 -0.48 -0.46 -0.22 -0.14 1.71 1.78 2.08 2.15 2.30 2.38 2.47 2.60
0.6 of the way from Γ to T_2: -0.80 -0.75 -0.70 -0.64 -0.59 -0.52 -0.30 -0.26 1.60 1.69 2.04 2.31 2.70 2.73 2.76 2.80
0.8 of the way from Γ to T_2: -0.77 -0.76 -0.72 -0.69 -0.54 -0.50 -0.42 -0.40 1.65 1.72 2.04 2.18 2.93 2.96 3.16 3.16
0.2 of the way from U_2 to Γ: -0.71 -0.65 -0.62 -0.59 -0.50 -0.46 -0.39 -0.36 1.70 1.83 1.87 1.89 2.46 2.56 2.70 2.82
0.4 of the way from U_2 to Γ: -0.73 -0.69 -0.63 -0.61 -0.44 -0.39 -0.26 -0.25 1.71 1.93 1.98 2.06 2.35 2.38 2.57 2.65
0.6 of the way from U_2 to Γ: -0.80 -0.71 -0.62 -0.54 -0.37 -0.27 -0.18 -0.13 1.70 1.90 2.05 2.07 2.09 2.29 2.36 2.38
0.8 of the way from U_2 to Γ: -0.90 -0.72 -0.62 -0.44 -0.32 -0.20 -0.11 -0.04 1.69 1.74 1.88 2.06 2.13 2.19 2.21 2.23
0.2 of the way from Γ to V_2: -0.94 -0.76 -0.59 -0.41 -0.35 -0.23 -0.08 -0.07 1.72 1.76 1.89 2.02 2.07 2.10 2.23 2.34
0.4 of the way from Γ to V_2: -0.94 -0.85 -0.52 -0.49 -0.47 -0.28 -0.20 -0.15 1.80 1.90 2.01 2.05 2.08 2.12 2.35 2.52
0.6 of the way from Γ to V_2: -0.93 -0.87 -0.66 -0.59 -0.46 -0.45 -0.27 -0.24 1.82 1.86 2.08 2.23 2.26 2.31 2.52 2.77
0.8 of the way from Γ to V_2: -0.91 -0.84 -0.74 -0.73 -0.66 -0.41 -0.38 -0.28 1.77 1.84 2.25 2.41 2.46 2.49 2.70 2.79
The density of states per eV and atom, smeared by 0.1 eV, against the energy in eV from the valence top. An orbital's share counts only what lies in the atoms' spheres. Energies with no states are left out. Columns: total, Cu d, Ag d, I p, I d.
-7.4: 0.01 0.00 0.00 0.00 0.00
-7.2: 0.05 0.00 0.00 0.01 0.00
-7.0: 0.09 0.00 0.00 0.01 0.00
-6.8: 0.08 0.00 0.00 0.01 0.00
-6.6: 0.09 0.00 0.00 0.01 0.00
-6.4: 0.09 0.00 0.00 0.01 0.00
-6.2: 0.07 0.00 0.00 0.01 0.00
-6.0: 0.04 0.00 0.00 0.01 0.00
-5.8: 0.13 0.00 0.00 0.03 0.00
-5.6: 0.23 0.00 0.01 0.06 0.00
-5.4: 0.36 0.00 0.02 0.11 0.00
-5.2: 0.38 0.01 0.03 0.12 0.00
-5.0: 0.30 0.01 0.04 0.09 0.00
-4.8: 0.61 0.01 0.12 0.17 0.00
-4.6: 1.26 0.03 0.38 0.32 0.00
-4.4: 1.49 0.04 0.54 0.35 0.00
-4.2: 1.33 0.04 0.44 0.32 0.00
-4.0: 1.34 0.06 0.45 0.32 0.00
-3.8: 1.30 0.07 0.50 0.28 0.00
-3.6: 1.51 0.09 0.60 0.32 0.00
-3.4: 1.65 0.13 0.62 0.37 0.00
-3.2: 1.21 0.10 0.37 0.31 0.00
-3.0: 0.89 0.08 0.16 0.29 0.00
-2.8: 1.03 0.09 0.13 0.37 0.00
-2.6: 1.17 0.12 0.16 0.42 0.00
-2.4: 1.43 0.16 0.19 0.52 0.00
-2.2: 1.10 0.11 0.10 0.44 0.00
-2.0: 0.85 0.15 0.08 0.30 0.00
-1.8: 1.10 0.46 0.10 0.25 0.00
-1.6: 1.61 1.04 0.08 0.20 0.01
-1.4: 1.45 0.80 0.09 0.25 0.01
-1.2: 1.24 0.67 0.07 0.21 0.00
-1.0: 0.91 0.49 0.04 0.16 0.00
-0.8: 0.71 0.39 0.03 0.13 0.00
-0.6: 0.61 0.32 0.02 0.13 0.00
-0.4: 0.38 0.20 0.01 0.09 0.00
-0.2: 0.23 0.12 0.01 0.06 0.00
0.0: 0.04 0.02 0.00 0.01 0.00
1.4: 0.01 0.00 0.00 0.00 0.00
1.6: 0.18 0.00 0.00 0.02 0.00
1.8: 0.24 0.00 0.00 0.02 0.01
2.0: 0.24 0.00 0.00 0.02 0.01
2.2: 0.22 0.00 0.00 0.02 0.01
2.4: 0.21 0.01 0.00 0.02 0.01
2.6: 0.24 0.01 0.00 0.02 0.01
2.8: 0.32 0.01 0.00 0.03 0.01
3.0: 0.22 0.00 0.00 0.02 0.01
3.2: 0.38 0.00 0.00 0.04 0.02
3.4: 0.33 0.01 0.00 0.03 0.02
3.6: 0.42 0.01 0.00 0.04 0.02
3.8: 0.41 0.01 0.00 0.04 0.02
4.0: 0.44 0.01 0.00 0.04 0.03
4.2: 0.48 0.01 0.00 0.03 0.03
4.4: 0.69 0.01 0.00 0.05 0.05
4.6: 0.72 0.01 0.00 0.04 0.05
4.8: 0.72 0.01 0.00 0.05 0.06
5.0: 0.64 0.01 0.00 0.04 0.05
5.2: 0.62 0.01 0.00 0.04 0.05
5.4: 0.79 0.01 0.01 0.06 0.07
5.6: 0.75 0.01 0.01 0.05 0.07
5.8: 0.78 0.01 0.01 0.05 0.08
6.0: 0.75 0.01 0.01 0.05 0.08
6.2: 0.79 0.01 0.01 0.05 0.09
6.4: 0.83 0.01 0.01 0.06 0.09
6.6: 0.79 0.01 0.01 0.06 0.09
6.8: 0.78 0.01 0.01 0.06 0.09
7.0: 0.90 0.01 0.01 0.07 0.10
7.2: 0.83 0.01 0.01 0.07 0.10
7.4: 0.94 0.01 0.01 0.08 0.11
7.6: 0.76 0.01 0.01 0.07 0.09
7.8: 0.71 0.01 0.01 0.07 0.08
8.0: 0.64 0.01 0.00 0.06 0.08
8.2: 0.69 0.01 0.01 0.07 0.09

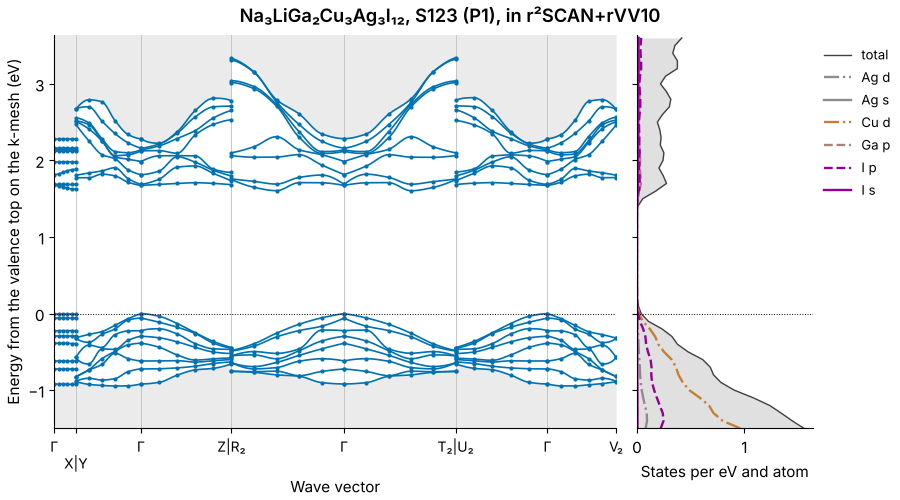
Bands and density of states of S123, in its cell of 48 atoms. The gap is 1.62 eV and indirect. The valence top lies at Γ with most weight on Cu d, and the conduction bottom at k = (0.25, 0.33, 0.00) in the calculated cell's axes with most on Ga p. Dots are calculated levels and lines join them in order of energy; only 16 bands round the valence top were kept, and any others lie in the grey areas.

S130, an ordered state, has 24 atoms in the cell that was calculated.
Its relaxation, from the learned potential's structure, with the volume in Å³/atom, the pressure in GPa, the largest force in eV/Å and the energy in meV/atom above the last step's:
29.883 +0.14 0.196 +3.10
29.289 +0.75 0.199 +4.17
29.902 +0.05 0.088 +1.06
29.920 +0.04 0.069 +0.52
29.970 +0.05 0.042 +0.31
30.118 -0.14 0.047 +0.23
30.066 +0.07 0.033 +0.06
30.147 -0.10 0.034 0.00
Relaxed:
Pm; a 6.281, b 4.383, c 26.334, α 90.0, β 93.7, γ 90.0
Na 1a 0.277 0.000 0.704
Na 1a 0.324 0.000 0.882
Na 1b 0.795 0.500 0.784
Li 1b 0.775 0.500 0.615
Ga 1a 0.260 0.000 0.086
Ga 1b 0.579 0.500 0.082
Cu 1b 0.396 0.500 0.217
Cu 1b 0.444 0.500 0.381
Cu 1a 0.953 0.000 0.462
Ag 1a 0.897 0.000 0.291
Ag 1a 0.261 0.000 0.540
Ag 1b 0.883 0.500 0.950
I 1b 0.187 0.500 0.456
I 1a 0.843 0.000 0.029
I 1a 0.672 0.000 0.383
I 1a 0.613 0.000 0.205
I 1b 0.189 0.500 0.299
I 1b 0.083 0.500 0.146
I 1b 0.348 0.500 0.968
I 1a 0.727 0.000 0.542
I 1a 0.821 0.000 0.874
I 1a 0.774 0.000 0.698
I 1b 0.298 0.500 0.792
I 1b 0.248 0.500 0.618
Na has 6 I at 3.14–3.22 Å; Li has 6 I at 2.92–3.32 Å; Ga has 3 or 5 I at 2.93–3.63 Å (uncounted ones from 3.71); Cu has 4 I at 2.59–2.65 Å; Ag has 4 or 6 I at 2.80–3.42 Å.
By those neighbours, the Na polyhedra share corners and edges with one another and form sheets; the Li polyhedra share corners and edges with one another and form sheets; the Ga polyhedra share corners and edges with one another and form sheets; the Cu polyhedra share corners with one another and form sheets; the Ag polyhedra share corners and edges with one another and form chains and sheets. All the bonds between cations and anions together form a three-dimensional network.

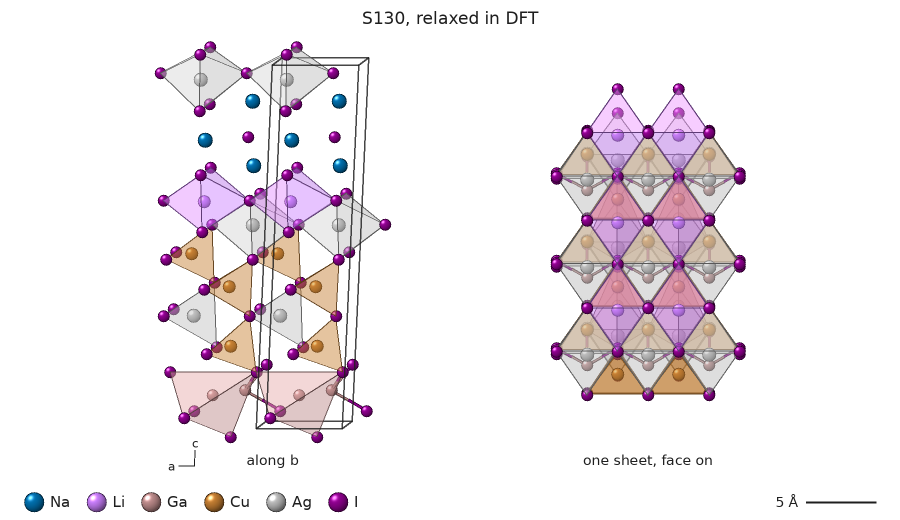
S130, relaxed in DFT, seen along b (left) and as one sheet, face on (right), with its conventional cell outlined. Polyhedra are drawn round Li, Ga, Cu and Ag where four to nine neighbours enclose it, and the bonds of Na are left out.

Volume 30.15 Å³/atom. Energy +0.4 meV/atom above DFT's lowest, where the learned potential had +3.0 above its own lowest of these.
On the final k-mesh, 5×4×1, the largest force is 0.079 eV/Å.
The gap is 1.46 eV, and the smallest direct one 1.52 eV.
The valence top lies at Γ, and is, by the weights at the k-mesh's own edge, 60% Cu d, 32% I p and 6% Ag d. Its inverse masses along x, y and z are 0.92, 3.41 and 0.00 per electron mass.
The conduction bottom lies at Z, and is, by the weights at the k-mesh's own edge, 40% Ga p, 29% I p, 8% Ga s, 7% I s and 6% I d. Its inverse masses along x, y and z are 0.69, 1.68 and 0.00 per electron mass.
The relaxation and the bands in r²SCAN+rVV10 took 10717 s on 16 CPU cores (Intel(R) Xeon(R) Processor).
In our DFT code, on that code's own k-mesh, r²SCAN without rVV10 gives a gap of 1.47 eV and the hybrid with 18.0% exact exchange 2.71 eV. That share is 1/ε∞, with ε∞ = 5.55 from r²SCAN's linear response for S123, since this one's own ε∞ wasn't calculated. Adding the shift gives 2.70 eV.
The bands nearest the valence top, in eV from it:
Γ: -1.02 -0.87 -0.74 -0.37 -0.26 -0.22 -0.06 0.00 1.58 1.70 1.85 2.10 2.72 3.02 3.20 3.40
Z: -1.27 -1.24 -1.23 -1.17 -1.15 -0.95 -0.90 -0.59 1.46 1.97 2.16 2.27 2.70 2.83 3.50 3.60
D: -1.27 -1.24 -1.23 -1.16 -1.15 -0.95 -0.91 -0.59 1.46 1.97 2.16 2.27 2.70 2.84 3.49 3.63
B: -1.02 -0.87 -0.74 -0.37 -0.26 -0.22 -0.05 0.00 1.52 1.77 1.85 2.10 2.69 3.00 3.23 3.38
A: -0.76 -0.63 -0.60 -0.50 -0.50 -0.48 -0.44 -0.42 1.64 1.67 2.43 2.58 2.70 3.14 3.25 3.42
E: -1.12 -1.10 -0.95 -0.93 -0.78 -0.74 -0.72 -0.55 1.75 1.90 2.68 2.95 3.44 3.44 3.55 3.68
C_2: -1.12 -1.08 -0.95 -0.94 -0.79 -0.73 -0.72 -0.55 1.75 1.90 2.67 2.96 3.44 3.45 3.57 3.70
Y_2: -0.76 -0.63 -0.60 -0.50 -0.50 -0.48 -0.44 -0.42 1.64 1.67 2.44 2.56 2.70 3.15 3.26 3.41
0.5 of the way from Γ to Z: -1.21 -1.09 -0.99 -0.91 -0.81 -0.76 -0.56 -0.31 1.73 2.33 2.41 2.48 2.82 3.22 3.49 3.98
0.5 of the way from Z to D: -1.27 -1.24 -1.23 -1.17 -1.15 -0.95 -0.91 -0.59 1.46 1.97 2.16 2.27 2.70 2.84 3.50 3.62
0.5 of the way from D to B: -1.21 -1.10 -0.98 -0.91 -0.81 -0.76 -0.56 -0.31 1.73 2.33 2.41 2.47 2.82 3.24 3.49 3.92
0.5 of the way from B to Γ: -1.02 -0.87 -0.74 -0.37 -0.26 -0.22 -0.05 0.00 1.54 1.74 1.85 2.10 2.71 3.01 3.22 3.39
0.5 of the way from Γ to A: -1.00 -0.71 -0.71 -0.56 -0.35 -0.33 -0.21 -0.19 1.85 1.91 2.09 2.14 2.75 2.85 3.17 3.35
0.5 of the way from A to E: -1.05 -0.98 -0.79 -0.76 -0.73 -0.61 -0.55 -0.47 1.74 2.19 2.92 3.13 3.37 3.76 3.82 3.84
0.5 of the way from E to Z: -1.23 -1.17 -1.11 -1.06 -1.02 -0.86 -0.86 -0.59 1.59 2.05 2.42 2.54 3.11 3.18 3.65 3.71
0.5 of the way from Z to C_2: -1.22 -1.17 -1.11 -1.06 -1.02 -0.86 -0.86 -0.58 1.59 2.05 2.42 2.54 3.11 3.17 3.67 3.71
0.5 of the way from C_2 to Y_2: -1.05 -0.98 -0.79 -0.76 -0.73 -0.61 -0.55 -0.47 1.74 2.19 2.91 3.14 3.38 3.72 3.83 3.85
0.5 of the way from Y_2 to Γ: -1.00 -0.71 -0.71 -0.56 -0.35 -0.33 -0.21 -0.19 1.85 1.92 2.09 2.14 2.75 2.85 3.16 3.38
The density of states per eV and atom, smeared by 0.1 eV, against the energy in eV from the valence top. An orbital's share counts only what lies in the atoms' spheres. Energies with no states are left out. Columns: total, Cu d, Ag d, I p, I d.
-7.4: 0.02 0.00 0.00 0.00 0.00
-7.2: 0.08 0.00 0.00 0.01 0.00
-7.0: 0.09 0.00 0.00 0.01 0.00
-6.8: 0.10 0.00 0.00 0.01 0.00
-6.6: 0.10 0.00 0.00 0.01 0.00
-6.4: 0.03 0.00 0.00 0.00 0.00
-6.2: 0.09 0.00 0.00 0.02 0.00
-6.0: 0.07 0.00 0.00 0.01 0.00
-5.8: 0.03 0.00 0.00 0.01 0.00
-5.6: 0.24 0.00 0.01 0.07 0.00
-5.4: 0.29 0.00 0.02 0.08 0.00
-5.2: 0.39 0.01 0.03 0.13 0.00
-5.0: 0.38 0.01 0.05 0.12 0.00
-4.8: 0.70 0.01 0.16 0.19 0.00
-4.6: 1.34 0.03 0.42 0.33 0.00
-4.4: 1.52 0.03 0.55 0.35 0.00
-4.2: 1.43 0.04 0.49 0.34 0.00
-4.0: 1.30 0.05 0.48 0.29 0.00
-3.8: 1.37 0.06 0.56 0.29 0.00
-3.6: 1.50 0.08 0.53 0.35 0.00
-3.4: 1.49 0.12 0.51 0.37 0.00
-3.2: 1.18 0.10 0.32 0.34 0.00
-3.0: 1.01 0.08 0.17 0.35 0.00
-2.8: 1.01 0.08 0.11 0.39 0.00
-2.6: 1.28 0.11 0.14 0.50 0.00
-2.4: 1.35 0.15 0.20 0.48 0.00
-2.2: 1.07 0.11 0.12 0.41 0.00
-2.0: 0.84 0.14 0.10 0.29 0.00
-1.8: 0.96 0.38 0.10 0.23 0.00
-1.6: 1.43 0.84 0.10 0.22 0.01
-1.4: 1.48 0.94 0.08 0.19 0.01
-1.2: 1.15 0.70 0.05 0.15 0.00
-1.0: 0.91 0.54 0.03 0.13 0.00
-0.8: 0.76 0.45 0.03 0.12 0.00
-0.6: 0.60 0.34 0.02 0.11 0.00
-0.4: 0.43 0.24 0.01 0.09 0.00
-0.2: 0.25 0.13 0.01 0.06 0.00
0.0: 0.05 0.02 0.00 0.01 0.00
1.4: 0.03 0.00 0.00 0.00 0.00
1.6: 0.27 0.00 0.00 0.03 0.01
1.8: 0.18 0.00 0.00 0.02 0.00
2.0: 0.24 0.00 0.00 0.02 0.01
2.2: 0.24 0.00 0.00 0.02 0.01
2.4: 0.20 0.01 0.00 0.02 0.01
2.6: 0.35 0.01 0.00 0.03 0.01
2.8: 0.25 0.00 0.00 0.03 0.01
3.0: 0.25 0.00 0.00 0.02 0.01
3.2: 0.34 0.00 0.00 0.04 0.01
3.4: 0.28 0.01 0.00 0.03 0.01
3.6: 0.38 0.01 0.00 0.03 0.02
3.8: 0.45 0.01 0.00 0.04 0.03
4.0: 0.49 0.01 0.00 0.04 0.03
4.2: 0.55 0.01 0.00 0.04 0.04
4.4: 0.63 0.01 0.00 0.04 0.04
4.6: 0.82 0.01 0.01 0.05 0.06
4.8: 0.66 0.01 0.00 0.05 0.05
5.0: 0.59 0.01 0.00 0.04 0.05
5.2: 0.66 0.01 0.01 0.05 0.06
5.4: 0.87 0.01 0.01 0.07 0.08
5.6: 0.78 0.01 0.01 0.05 0.08
5.8: 0.82 0.01 0.01 0.05 0.08
6.0: 0.71 0.01 0.01 0.04 0.08

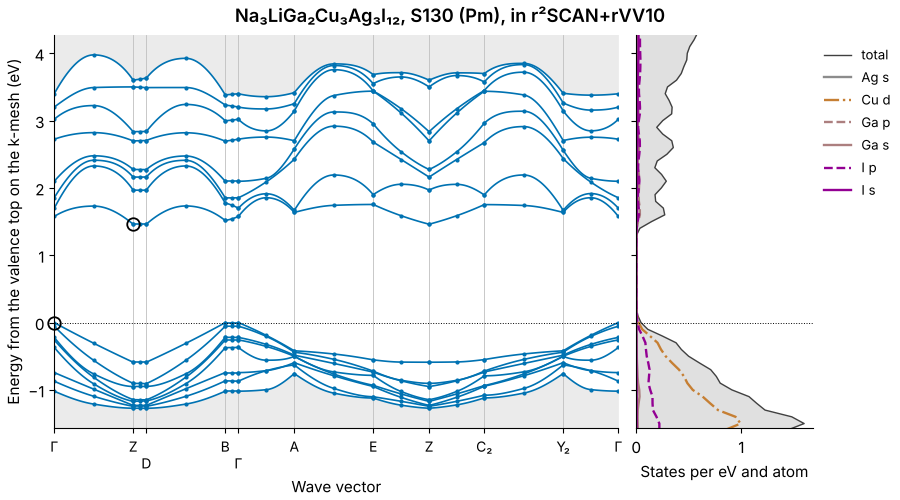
Bands and density of states of S130, in its cell of 24 atoms. The gap is 1.46 eV and indirect. The valence top lies at Γ with most weight on Cu d, and the conduction bottom at Z with most on Ga p. Dots are calculated levels and lines join them in order of energy; only 16 bands round the valence top were kept, and any others lie in the grey areas. Rings mark the band edges.

S148, an ordered state of polymorph S193, has 24 atoms in the cell that was calculated.
Relaxed:
P1; a 4.434, b 7.565, c 23.074, α 88.0, β 87.6, γ 73.0
Na 0.584 0.960 0.681
Na 0.291 0.512 0.764
Na 0.012 0.047 0.847
Li 0.865 0.429 0.604
Ga 0.161 0.906 0.504
Ga 0.762 0.513 0.964
Cu 0.301 0.282 0.270
Cu 0.779 0.406 0.123
Cu 0.058 0.844 0.196
Ag 0.593 0.746 0.357
Ag 0.519 0.970 0.036
Ag 0.515 0.340 0.440
I 0.324 0.341 0.067
I 0.160 0.636 0.291
I 0.612 0.759 0.143
I 0.816 0.598 0.470
I 0.369 0.322 0.885
I 0.934 0.247 0.714
I 0.091 0.853 0.970
I 0.268 0.125 0.372
I 0.855 0.196 0.217
I 0.496 0.170 0.558
I 0.652 0.781 0.802
I 0.231 0.692 0.626
Na has 6 I at 3.06–3.41 Å; Li has 6 I at 2.84–3.29 Å; Ga has 6 I at 3.13–3.49 Å; Cu has 4 I at 2.61–2.63 Å; Ag has 4 I at 2.76–3.20 Å.
By those neighbours, the Na polyhedra share corners and edges with one another and form sheets; the Li polyhedra share edges with one another and form chains; the Ga polyhedra share edges and faces with one another and form chains; the Cu polyhedra share corners with one another and form sheets; the Ag polyhedra share corners with one another and form chains and sheets. All the bonds between cations and anions together form a three-dimensional network.
Volume 30.80 Å³/atom. Energy +8.1 meV/atom above DFT's lowest, where the learned potential had +3.1 above its own lowest of these.
On the final k-mesh, 6×3×1, the largest force is 0.063 eV/Å.
The gap is 1.75 eV, and direct.
The valence top lies at Γ, and is, by the weights at the k-mesh's own edge, 64% Cu d, 29% I p and 3% Ag d. Its inverse masses along x, y and z are 0.38, 1.50 and 0.01 per electron mass.
The conduction bottom lies at Γ, and is, by the weights at the k-mesh's own edge, 27% I s, 21% I p, 20% Ag s, 10% Cu s and 8% Ga p. Its inverse masses along x, y and z are 2.61, 0.23 and 0.27 per electron mass.
The relaxation and the bands in r²SCAN+rVV10 took 3770 s on 16 CPU cores (AMD EPYC).
In our DFT code, on that code's own k-mesh, r²SCAN without rVV10 gives a gap of 1.79 eV and the hybrid with 18.0% exact exchange 3.09 eV. That share is 1/ε∞, with ε∞ = 5.55 from r²SCAN's linear response for S123, since this one's own ε∞ wasn't calculated. Adding the shift gives 3.05 eV.

S193, an ordered state, has 24 atoms in the cell that was calculated.
Relaxed:
P1; a 4.434, b 7.610, c 23.050, α 88.7, β 87.7, γ 73.4
Na 0.590 0.990 0.685
Na 0.296 0.547 0.768
Na 0.015 0.083 0.851
Li 0.874 0.456 0.608
Ga 0.172 0.928 0.508
Ga 0.763 0.534 0.973
Cu 0.313 0.307 0.274
Cu 0.809 0.392 0.115
Cu 0.553 0.951 0.032
Ag 0.636 0.781 0.362
Ag 0.076 0.862 0.193
Ag 0.510 0.367 0.445
I 0.368 0.294 0.065
I 0.202 0.655 0.298
I 0.646 0.747 0.127
I 0.827 0.620 0.474
I 0.371 0.360 0.888
I 0.940 0.278 0.718
I 0.096 0.888 0.976
I 0.283 0.149 0.376
I 0.860 0.236 0.219
I 0.517 0.194 0.562
I 0.656 0.815 0.806
I 0.236 0.719 0.630
Na has 6 I at 3.05–3.40 Å; Li has 6 I at 2.83–3.29 Å; Ga has 6 I at 3.15–3.54 Å; Cu has 4 I at 2.60–2.64 Å; Ag has 4 I at 2.76–3.14 Å.
By those neighbours, the Na polyhedra share corners and edges with one another and form sheets; the Li polyhedra share edges with one another and form chains; the Ga polyhedra share edges and faces with one another and form chains; the Cu polyhedra share corners with one another and form sheets; the Ag polyhedra share corners with one another and form sheets. All the bonds between cations and anions together form a three-dimensional network.
Volume 31.02 Å³/atom. Energy +8.8 meV/atom above DFT's lowest, where the learned potential had +3.9 above its own lowest of these.
On the final k-mesh, 6×3×1, the largest force is 0.064 eV/Å.
The gap is 1.76 eV, and direct.
The valence top lies at Γ, and is, by the weights at the k-mesh's own edge, 64% Cu d, 30% I p and 4% Ag d. Its inverse masses along x, y and z are 0.20, 0.92 and 0.03 per electron mass.
The conduction bottom lies at Γ, and is, by the weights at the k-mesh's own edge, 29% I s, 21% Ag s, 21% I p, 7% Cu s and 7% Ga p. Its inverse masses along x, y and z are 2.53, 0.39 and 0.28 per electron mass.
The relaxation and the bands in r²SCAN+rVV10 took 4309 s on 16 CPU cores (AMD EPYC).
In our DFT code, on that code's own k-mesh, r²SCAN without rVV10 gives a gap of 1.80 eV and the hybrid with 18.0% exact exchange 3.10 eV. That share is 1/ε∞, with ε∞ = 5.55 from r²SCAN's linear response for S123, since this one's own ε∞ wasn't calculated. Adding the shift gives 3.06 eV.

S30, an ordered state of polymorph S42, has 24 atoms in the cell that was calculated.
Its relaxation, from the learned potential's structure, with the volume in Å³/atom, the pressure in GPa, the largest force in eV/Å and the energy in meV/atom above the last step's:
30.724 +0.13 0.199 +1.28
31.343 -0.33 0.199 +2.13
30.730 0.00 0.057 +0.17
30.801 -0.01 0.092 +0.22
30.773 +0.02 0.027 0.00
Relaxed:
P1; a 4.374, b 6.508, c 26.064, α 87.4, β 85.2, γ 90.0
Na 0.517 0.287 0.045
Na 0.603 0.312 0.869
Na 0.058 0.801 0.961
Li 0.140 0.798 0.794
Ga 0.695 0.321 0.687
Ga 0.218 0.663 0.641
Cu 0.929 0.437 0.221
Cu 0.847 0.392 0.386
Cu 0.761 0.240 0.555
Ag 0.296 0.824 0.486
Ag 0.384 0.911 0.312
Ag 0.468 0.946 0.144
I 0.809 0.118 0.461
I 0.516 0.773 0.046
I 0.343 0.608 0.392
I 0.427 0.656 0.225
I 0.889 0.187 0.302
I 0.971 0.236 0.137
I 0.060 0.299 0.957
I 0.761 0.634 0.554
I 0.602 0.814 0.872
I 0.679 0.874 0.718
I 0.148 0.358 0.780
I 0.237 0.116 0.603
Na has 6 I at 3.09–3.34 Å; Li has 5 I at 2.91–2.99 Å; Ga has 5 I at 2.99–3.41 Å; Cu has 4 I at 2.56–2.63 Å; Ag has 4 or 5 I at 2.76–3.05 Å.
By those neighbours, the Na polyhedra share corners and edges with one another and form sheets; the Li polyhedra share edges with one another and form chains; the Ga polyhedra share edges with one another and form chains; the Cu polyhedra share corners with one another and form chains; the Ag polyhedra share corners and edges with one another and form chains. All the bonds between cations and anions together form a three-dimensional network.

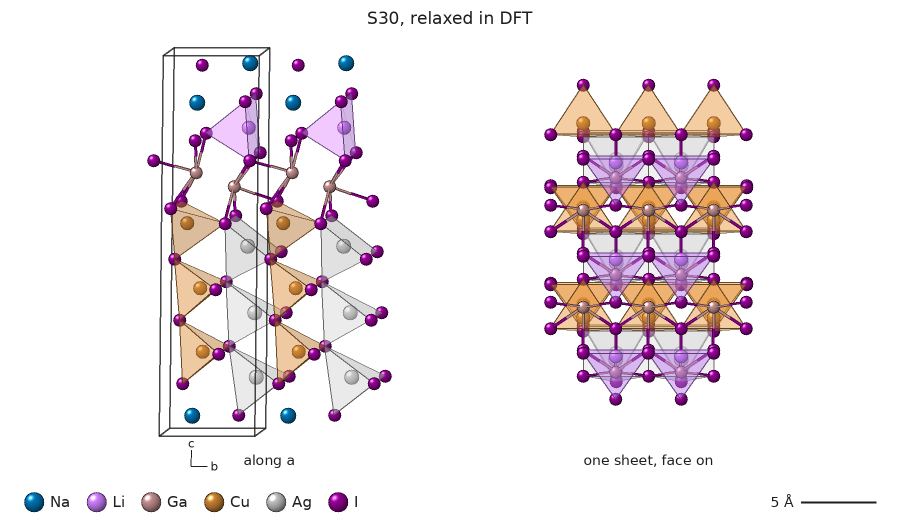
S30, relaxed in DFT, seen along a (left) and as one sheet, face on (right), with its conventional cell outlined. Polyhedra are drawn round Li, Cu and Ag, and the bonds of Na are left out.

Volume 30.77 Å³/atom. Energy +4.3 meV/atom above DFT's lowest, where the learned potential had +1.3 above its own lowest of these.
On the final k-mesh, 5×4×1, the largest force is 0.060 eV/Å.
The gap is 1.60 eV, and the smallest direct one 1.84 eV.
The valence top lies at Γ, and is, by the weights at the k-mesh's own edge, 56% Cu d, 33% I p and 9% Ag d. Its inverse masses along x, y and z are 3.50, 0.92 and 0.00 per electron mass.
The conduction bottom lies at R_2, and is, by the weights at the k-mesh's own edge, 38% Ga p, 21% I p, 18% Ga s, 10% I s and 5% I d. Its inverse masses along x, y and z are 0.69, 2.16 and 0.00 per electron mass.
The relaxation and the bands in r²SCAN+rVV10 took 5571 s on 16 CPU cores (AMD EPYC).
In our DFT code, on that code's own k-mesh, r²SCAN without rVV10 gives a gap of 1.79 eV and the hybrid with 18.0% exact exchange 2.99 eV. That share is 1/ε∞, with ε∞ = 5.55 from r²SCAN's linear response for S123, since this one's own ε∞ wasn't calculated. Adding the shift gives 2.80 eV.
The bands nearest the valence top, in eV from it:
Γ: -0.73 -0.70 -0.59 -0.53 -0.26 -0.19 -0.10 0.00 1.88 2.23 2.30 2.64 2.86 3.03 3.44 3.57
X: -0.72 -0.67 -0.66 -0.59 -0.52 -0.46 -0.40 -0.32 1.85 2.30 2.41 2.48 2.75 3.10 3.19 3.47
Y: -1.22 -1.22 -1.18 -1.06 -0.96 -0.92 -0.83 -0.51 1.89 2.48 2.71 2.80 3.13 3.42 3.48 3.65
Z: -0.73 -0.68 -0.59 -0.53 -0.26 -0.19 -0.10 0.00 1.84 2.28 2.35 2.64 2.77 3.01 3.50 3.60
R_2: -1.10 -1.07 -0.98 -0.91 -0.84 -0.75 -0.62 -0.50 1.60 1.89 2.26 2.75 2.98 3.36 3.58 3.92
T_2: -1.22 -1.22 -1.18 -1.06 -0.96 -0.92 -0.83 -0.51 1.89 2.48 2.71 2.80 3.13 3.42 3.48 3.65
U_2: -0.72 -0.67 -0.66 -0.59 -0.52 -0.46 -0.40 -0.32 1.84 2.30 2.41 2.48 2.76 3.09 3.19 3.46
V_2: -1.10 -1.07 -0.98 -0.91 -0.84 -0.75 -0.62 -0.50 1.60 1.89 2.26 2.75 2.98 3.36 3.58 3.92
0.5 of the way from Γ to X: -0.81 -0.67 -0.58 -0.53 -0.34 -0.33 -0.23 -0.17 1.97 2.36 2.45 2.51 2.67 2.96 3.28 3.52
0.5 of the way from Y to Γ: -1.03 -0.96 -0.88 -0.83 -0.76 -0.72 -0.49 -0.28 2.18 2.42 3.01 3.12 3.37 3.46 3.58 3.80
0.5 of the way from Γ to Z: -0.73 -0.69 -0.59 -0.53 -0.26 -0.19 -0.10 0.00 1.85 2.27 2.31 2.64 2.82 3.02 3.47 3.59
0.5 of the way from R_2 to Γ: -0.98 -0.94 -0.90 -0.82 -0.79 -0.60 -0.40 -0.34 1.97 2.15 2.95 3.12 3.29 3.48 3.65 3.81
0.5 of the way from Γ to T_2: -1.03 -0.96 -0.88 -0.83 -0.76 -0.72 -0.49 -0.28 2.18 2.42 3.01 3.12 3.37 3.46 3.58 3.80
0.5 of the way from U_2 to Γ: -0.81 -0.67 -0.58 -0.53 -0.34 -0.34 -0.23 -0.17 1.97 2.36 2.45 2.51 2.67 2.97 3.27 3.54
0.5 of the way from Γ to V_2: -0.98 -0.94 -0.90 -0.82 -0.79 -0.60 -0.40 -0.35 1.97 2.15 2.95 3.12 3.29 3.48 3.65 3.80
The density of states per eV and atom, smeared by 0.1 eV, against the energy in eV from the valence top. An orbital's share counts only what lies in the atoms' spheres. Energies with no states are left out. Columns: total, Cu d, Ag d, I p, I d.
-7.0: 0.02 0.00 0.00 0.00 0.00
-6.8: 0.08 0.00 0.00 0.01 0.00
-6.6: 0.12 0.00 0.00 0.01 0.00
-6.4: 0.10 0.00 0.00 0.01 0.00
-6.2: 0.09 0.00 0.00 0.01 0.00
-6.0: 0.13 0.00 0.00 0.02 0.00
-5.8: 0.08 0.00 0.00 0.02 0.00
-5.6: 0.19 0.00 0.00 0.04 0.00
-5.4: 0.24 0.00 0.02 0.07 0.00
-5.2: 0.56 0.01 0.07 0.18 0.00
-5.0: 0.51 0.01 0.08 0.16 0.00
-4.8: 0.71 0.01 0.14 0.20 0.00
-4.6: 0.94 0.02 0.32 0.23 0.00
-4.4: 1.62 0.04 0.63 0.37 0.00
-4.2: 1.38 0.04 0.49 0.34 0.00
-4.0: 1.24 0.05 0.34 0.34 0.00
-3.8: 1.24 0.06 0.34 0.34 0.00
-3.6: 1.44 0.06 0.60 0.30 0.00
-3.4: 1.39 0.08 0.54 0.31 0.00
-3.2: 1.19 0.11 0.34 0.32 0.00
-3.0: 1.17 0.11 0.23 0.37 0.00
-2.8: 1.00 0.08 0.14 0.36 0.00
-2.6: 1.32 0.13 0.22 0.45 0.00
-2.4: 1.27 0.13 0.20 0.45 0.00
-2.2: 1.15 0.12 0.15 0.43 0.00
-2.0: 1.35 0.23 0.18 0.46 0.00
-1.8: 0.98 0.27 0.12 0.29 0.00
-1.6: 0.81 0.47 0.04 0.13 0.00
-1.4: 1.27 0.89 0.03 0.12 0.01
-1.2: 1.24 0.83 0.04 0.14 0.01
-1.0: 0.98 0.63 0.04 0.13 0.00
-0.8: 0.97 0.59 0.03 0.15 0.00
-0.6: 0.75 0.42 0.03 0.14 0.00
-0.4: 0.48 0.26 0.02 0.10 0.00
-0.2: 0.27 0.14 0.01 0.06 0.00
0.0: 0.05 0.02 0.00 0.01 0.00
1.6: 0.04 0.00 0.00 0.00 0.00
1.8: 0.19 0.00 0.00 0.02 0.00
2.0: 0.24 0.00 0.00 0.02 0.01
2.2: 0.23 0.00 0.00 0.02 0.01
2.4: 0.24 0.00 0.00 0.02 0.01
2.6: 0.21 0.00 0.00 0.02 0.01
2.8: 0.25 0.00 0.00 0.02 0.01
3.0: 0.38 0.00 0.00 0.04 0.01
3.2: 0.37 0.00 0.00 0.03 0.02
3.4: 0.50 0.01 0.00 0.05 0.02
3.6: 0.46 0.01 0.00 0.04 0.02
3.8: 0.54 0.01 0.00 0.04 0.03
4.0: 0.56 0.01 0.01 0.04 0.04
4.2: 0.64 0.01 0.01 0.04 0.04
4.4: 0.51 0.01 0.00 0.03 0.03
4.6: 0.74 0.01 0.01 0.05 0.05
4.8: 0.73 0.01 0.01 0.05 0.05
5.0: 0.66 0.01 0.01 0.05 0.05
5.2: 0.67 0.01 0.01 0.05 0.06
5.4: 0.66 0.01 0.01 0.05 0.06
5.6: 0.74 0.01 0.01 0.05 0.07
5.8: 0.70 0.01 0.01 0.05 0.07

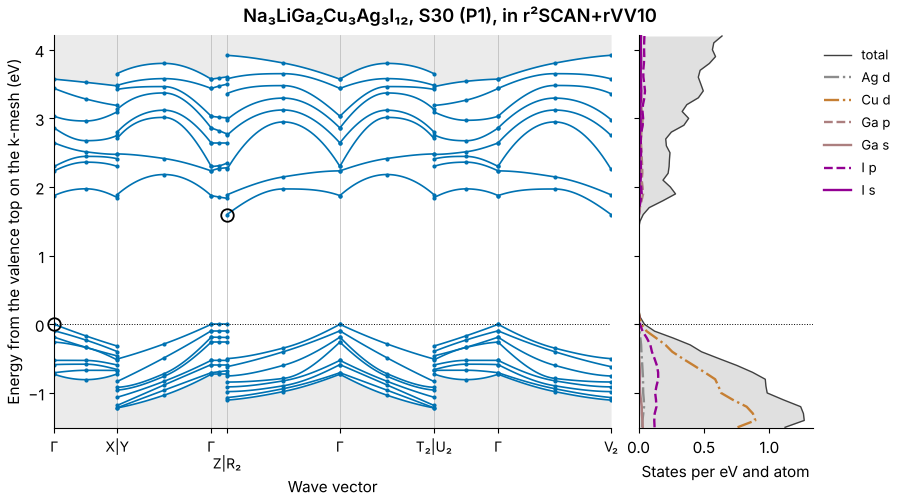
Bands and density of states of S30, in its cell of 24 atoms. The gap is 1.60 eV and indirect. The valence top lies at Γ with most weight on Cu d, and the conduction bottom at R₂ with most on Ga p. Dots are calculated levels and lines join them in order of energy; only 16 bands round the valence top were kept, and any others lie in the grey areas. Rings mark the band edges.

S42, an ordered state, has 48 atoms in the cell that was calculated.
Its relaxation, from the learned potential's structure, with the volume in Å³/atom, the pressure in GPa, the largest force in eV/Å and the energy in meV/atom above the last step's:
30.725 +0.04 0.185 +1.20
30.114 +0.53 0.185 +1.98
30.732 -0.05 0.062 +0.21
30.741 0.00 0.017 0.00
Relaxed:
P1; a 6.530, b 8.685, c 26.143, α 94.8, β 93.0, γ 90.0
Na 0.701 0.281 0.048
Na 0.672 0.738 0.872
Na 0.189 0.509 0.963
Na 0.700 0.781 0.048
Na 0.671 0.237 0.872
Na 0.183 0.010 0.963
Li 0.107 0.467 0.796
Li 0.197 0.968 0.796
Ga 0.679 0.692 0.689
Ga 0.337 0.431 0.644
Ga 0.678 0.191 0.689
Ga 0.338 0.930 0.643
Cu 0.557 0.576 0.224
Cu 0.605 0.616 0.388
Cu 0.758 0.658 0.556
Cu 0.557 0.076 0.224
Cu 0.605 0.116 0.388
Cu 0.758 0.159 0.556
Ag 0.173 0.391 0.487
Ag 0.085 0.348 0.314
Ag 0.048 0.306 0.146
Ag 0.174 0.891 0.487
Ag 0.085 0.848 0.314
Ag 0.047 0.806 0.146
I 0.878 0.635 0.463
I 0.216 0.281 0.048
I 0.389 0.368 0.394
I 0.337 0.326 0.227
I 0.808 0.596 0.305
I 0.756 0.554 0.140
I 0.690 0.509 0.960
I 0.366 0.658 0.556
I 0.171 0.737 0.874
I 0.125 0.700 0.721
I 0.652 0.465 0.782
I 0.885 0.420 0.605
I 0.878 0.135 0.463
I 0.215 0.781 0.048
I 0.389 0.868 0.394
I 0.337 0.826 0.227
I 0.808 0.096 0.305
I 0.757 0.055 0.140
I 0.686 0.009 0.960
I 0.366 0.159 0.556
I 0.170 0.237 0.874
I 0.125 0.199 0.721
I 0.640 0.965 0.782
I 0.885 0.920 0.604
Na has 6 I at 3.09–3.37 Å; Li has 5 I at 2.93–2.99 Å; Ga has 5 I at 2.99–3.42 Å; Cu has 4 I at 2.56–2.62 Å; Ag has 4 or 5 I at 2.76–3.04 Å.
By those neighbours, the Na polyhedra share corners and edges with one another and form sheets; the Li polyhedra share edges with one another and form chains; the Ga polyhedra share edges with one another and form chains; the Cu polyhedra share corners with one another and form chains; the Ag polyhedra share corners and edges with one another and form chains. All the bonds between cations and anions together form a three-dimensional network.

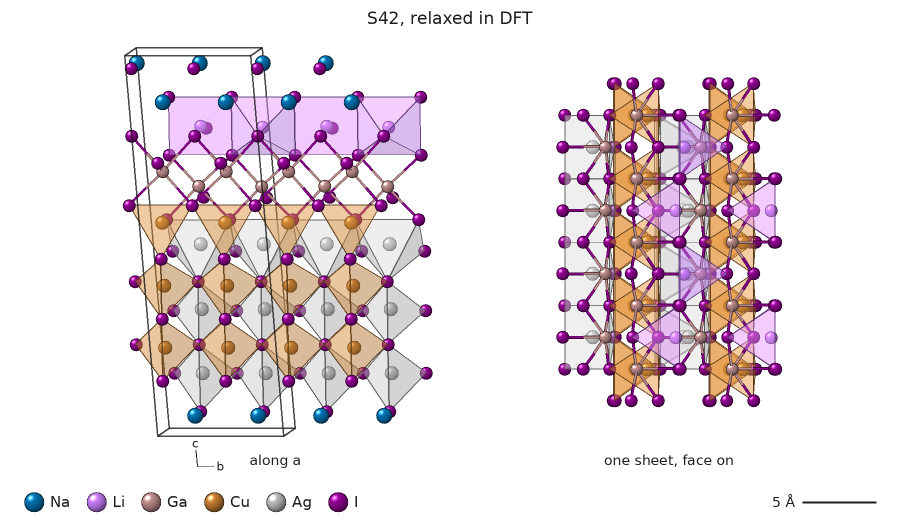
S42, relaxed in DFT, seen along a (left) and as one sheet, face on (right), with its conventional cell outlined. Polyhedra are drawn round Li, Cu and Ag, and the bonds of Na are left out.

Volume 30.74 Å³/atom. Energy +4.0 meV/atom above DFT's lowest, where the learned potential had +1.5 above its own lowest of these.
On the final k-mesh, 4×3×1, the largest force is 0.036 eV/Å.
The gap is 1.51 eV, and the smallest direct one 1.80 eV.
The valence top lies at k = (0.000, 0.000, 0.000) in the calculated cell's axes, and is, by the weights at the k-mesh's own edge, 56% Cu d, 34% I p and 9% Ag d. Its inverse masses along x, y and z are 0.92, 3.53 and 0.00 per electron mass.
The conduction bottom lies at k = (0.500, 0.000, 0.000) in the calculated cell's axes, and is, by the weights at the k-mesh's own edge, 39% Ga p, 22% I p, 15% Ga s, 11% I s and 5% I d. Its inverse masses along x, y and z are 2.07, 0.80 and 0.00 per electron mass.
The relaxation and the bands in r²SCAN+rVV10 took 18596 s on 16 CPU cores (AMD EPYC).
In our DFT code, on that code's own k-mesh, r²SCAN without rVV10 gives a gap of 1.69 eV and the hybrid with 18.0% exact exchange 2.88 eV. That share is 1/ε∞, with ε∞ = 5.55 from r²SCAN's linear response for S123, since this one's own ε∞ wasn't calculated. Adding the shift gives 2.70 eV.
The density of states per eV and atom, smeared by 0.1 eV, against the energy in eV from the valence top. An orbital's share counts only what lies in the atoms' spheres. Energies with no states are left out. Columns: total, Cu d, Ag d, I p, I d.
-7.0: 0.04 0.00 0.00 0.00 0.00
-6.8: 0.09 0.00 0.00 0.01 0.00
-6.6: 0.09 0.00 0.00 0.01 0.00
-6.4: 0.12 0.00 0.00 0.02 0.00
-6.2: 0.09 0.00 0.00 0.01 0.00
-6.0: 0.08 0.00 0.00 0.02 0.00
-5.8: 0.15 0.00 0.00 0.03 0.00
-5.6: 0.17 0.00 0.00 0.04 0.00
-5.4: 0.30 0.00 0.02 0.09 0.00
-5.2: 0.56 0.01 0.07 0.17 0.00
-5.0: 0.54 0.01 0.09 0.16 0.00
-4.8: 0.70 0.01 0.15 0.20 0.00
-4.6: 1.07 0.03 0.37 0.26 0.00
-4.4: 1.66 0.04 0.66 0.38 0.00
-4.2: 1.31 0.04 0.45 0.33 0.00
-4.0: 1.17 0.05 0.32 0.32 0.00
-3.8: 1.30 0.06 0.39 0.34 0.00
-3.6: 1.45 0.06 0.60 0.30 0.00
-3.4: 1.38 0.09 0.50 0.32 0.00
-3.2: 1.19 0.12 0.31 0.33 0.00
-3.0: 1.11 0.11 0.22 0.36 0.00
-2.8: 1.01 0.08 0.15 0.36 0.00
-2.6: 1.35 0.14 0.22 0.46 0.00
-2.4: 1.24 0.12 0.18 0.45 0.00
-2.2: 1.17 0.13 0.15 0.44 0.00
-2.0: 1.30 0.24 0.18 0.44 0.00
-1.8: 1.00 0.28 0.11 0.29 0.00
-1.6: 0.87 0.55 0.03 0.12 0.00
-1.4: 1.25 0.89 0.03 0.12 0.01
-1.2: 1.19 0.79 0.04 0.14 0.00
-1.0: 0.98 0.62 0.04 0.13 0.00
-0.8: 0.92 0.55 0.03 0.15 0.00
-0.6: 0.75 0.42 0.03 0.14 0.00
-0.4: 0.45 0.24 0.02 0.10 0.00
-0.2: 0.24 0.12 0.01 0.06 0.00
0.0: 0.04 0.02 0.00 0.01 0.00
1.4: 0.01 0.00 0.00 0.00 0.00
1.6: 0.06 0.00 0.00 0.00 0.00
1.8: 0.24 0.00 0.00 0.02 0.01
2.0: 0.23 0.00 0.00 0.02 0.01
2.2: 0.21 0.00 0.00 0.02 0.01
2.4: 0.21 0.00 0.00 0.02 0.01
2.6: 0.20 0.00 0.00 0.02 0.01
2.8: 0.32 0.00 0.00 0.03 0.01
3.0: 0.36 0.00 0.00 0.03 0.01
3.2: 0.39 0.00 0.00 0.04 0.02
3.4: 0.44 0.01 0.00 0.04 0.02
3.6: 0.46 0.01 0.00 0.04 0.02
3.8: 0.55 0.01 0.01 0.04 0.03
4.0: 0.60 0.01 0.01 0.05 0.04
4.2: 0.57 0.01 0.00 0.04 0.04
4.4: 0.65 0.01 0.01 0.05 0.04
4.6: 0.71 0.01 0.01 0.05 0.05
4.8: 0.72 0.01 0.01 0.05 0.05
5.0: 0.58 0.01 0.00 0.05 0.05
5.2: 0.68 0.01 0.01 0.05 0.06
5.4: 0.71 0.01 0.01 0.05 0.06
5.6: 0.74 0.01 0.01 0.05 0.07

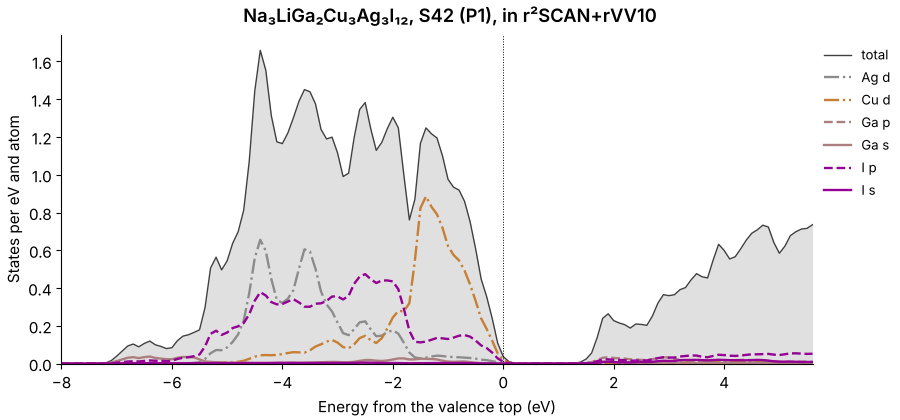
Density of states of S42, smeared by 0.1 eV. The gap on the k-mesh is 1.51 eV. The valence top has most weight on Cu d, and the conduction bottom on Ga p. No bands along a path were calculated for this cell of 48 atoms.

S484, an ordered state of polymorph S492, has 24 atoms in the cell that was calculated.
Relaxed:
P1; a 4.376, b 7.928, c 21.536, α 90.8, β 95.4, γ 90.3
Na 0.207 0.762 0.405
Na 0.708 0.260 0.408
Na 0.289 0.111 0.577
Li 0.783 0.591 0.575
Ga 0.057 0.136 0.085
Ga 0.109 0.641 0.206
Cu 0.315 0.731 0.771
Cu 0.983 0.621 0.857
Cu 0.353 0.465 0.704
Ag 0.987 0.907 0.933
Ag 0.529 0.792 0.019
Ag 0.636 0.255 0.255
I 0.584 0.885 0.147
I 0.851 0.910 0.800
I 0.497 0.126 0.964
I 0.309 0.755 0.647
I 0.667 0.587 0.323
I 0.746 0.933 0.491
I 0.581 0.389 0.137
I 0.448 0.440 0.823
I 0.009 0.573 0.981
I 0.833 0.301 0.663
I 0.161 0.083 0.312
I 0.250 0.438 0.494
Na has 6 I at 3.12–3.31 Å; Li has 6 I at 2.93–3.28 Å; Ga has 6 I at 3.15–3.40 Å; Cu has 4 I at 2.58–2.77 Å; Ag has 4 I at 2.77–2.99 Å.
By those neighbours, the Na polyhedra share corners and edges with one another and form sheets; the Li polyhedra share edges with one another and form chains; the Ga polyhedra share corners, edges and faces with one another and form sheets; the Cu polyhedra share corners and edges with one another and form chains; the Ag polyhedra share corners and edges with one another and form chains. All the bonds between cations and anions together form a three-dimensional network.
Volume 30.99 Å³/atom. Energy +8.2 meV/atom above DFT's lowest, where the learned potential had +6.8 above its own lowest of these.
On the final k-mesh, 5×3×1, the largest force is 0.027 eV/Å.
The gap is 1.91 eV, and direct.
The valence top lies at Γ, and is, by the weights at the k-mesh's own edge, 58% Cu d, 34% I p and 4% Ga s. Its inverse masses along x, y and z are 0.81, 0.26 and 0.49 per electron mass.
The conduction bottom lies at Γ, and is, by the weights at the k-mesh's own edge, 29% I p, 25% I s, 23% Ag s, 7% Ga p and 4% I d. Its inverse masses along x, y and z are 3.15, 3.42 and 1.21 per electron mass.
The relaxation and the bands in r²SCAN+rVV10 took 3840 s on 16 CPU cores (AMD EPYC).
In our DFT code, on that code's own k-mesh, r²SCAN without rVV10 gives a gap of 1.95 eV and the hybrid with 18.0% exact exchange 3.04 eV. That share is 1/ε∞, with ε∞ = 5.55 from r²SCAN's linear response for S123, since this one's own ε∞ wasn't calculated. Adding the shift gives 3.00 eV.
